# The electronic structure of Cs8Sr2Mn2HgPb3Br24, state by state (part 2 of 2)

The nominal charges in Cs8Sr2Mn2HgPb3Br24 are Cs +1, Sr +2, Mn +2, Hg +2, Pb +2 and Br -1. A search with a learned interatomic potential found its low states, of which a few were chosen to stand for the rest. The states were relaxed in DFT (VASP 6.6.1, r²SCAN+rVV10, PAW, a cutoff of 600 eV, no spin-orbit coupling and no U), keeping their symmetry. They were picked by the potential's energies, as the lowest states of the close polymorphs and of some unlike ones, with samples of the orderings, so some low states are left out. The relaxations used a coarser k-mesh than the final energies and bands. Spins started parallel, so other magnetic orders weren't tried here. A structure is given by its space group, its conventional cell in Å and degrees, and one atom of each site, with its Wyckoff position and fractional coordinates. Wave vectors and meshes refer to the primitive cell that was calculated, which isn't always the one printed. An atom's neighbours are those within 1.2 times the distance of its nearest, with each distance scaled by the two atoms' covalent radii, and any within the sum of those radii.

F2-24, an ordering of polymorph F2, has 40 atoms in the cell that was calculated.
Relaxed:
P1; a 7.846, b 14.122, c 14.215, α 110.8, β 90.2, γ 90.1
Cs 0.021 0.882 0.657
Cs 0.029 0.650 0.877
Cs 0.480 0.642 0.376
Cs 0.480 0.376 0.645
Cs 0.989 0.366 0.102
Cs 0.980 0.106 0.375
Cs 0.526 0.109 0.874
Cs 0.525 0.878 0.099
Sr 0.501 0.002 0.514
Sr 0.980 0.492 0.503
Mn 0.497 0.737 0.736
Mn 0.001 0.246 0.751
Hg 0.005 0.010 0.002
Pb 0.480 0.258 0.259
Pb 0.501 0.496 0.986
Pb 0.000 0.750 0.246
Br 0.284 0.100 0.088
Br 0.025 0.884 0.127
Br 0.292 0.860 0.858
Br 0.183 0.892 0.425
Br 0.981 0.608 0.362
Br 0.322 0.662 0.142
Br 0.782 0.890 0.886
Br 0.522 0.632 0.861
Br 0.784 0.656 0.658
Br 0.819 0.596 0.078
Br 0.486 0.385 0.128
Br 0.718 0.332 0.845
Br 0.287 0.612 0.612
Br 0.985 0.352 0.621
Br 0.134 0.328 0.330
Br 0.180 0.400 0.876
Br 0.018 0.136 0.873
Br 0.288 0.153 0.668
Br 0.628 0.422 0.425
Br 0.478 0.137 0.392
Br 0.777 0.142 0.143
Br 0.819 0.100 0.618
Br 0.526 0.863 0.633
Br 0.681 0.860 0.335
Cs has 9 to 11 Br at 3.59–4.36 Å (uncounted ones from 4.31); Sr has 6 Br at 2.97–3.03 Å; Mn has 5 or 6 Br at 2.55–2.76 Å; Hg has 5 Br at 2.57–2.97 Å; Pb has 6 Br at 2.90–3.06 Å.
By those neighbours, the Cs polyhedra share corners, edges and faces with one another and form a three-dimensional network; no two Sr share an anion; no two Mn share an anion; no two Hg share an anion; the Pb polyhedra share corners with one another and form chains. All the bonds between cations and anions together form a three-dimensional network.
Volume 36.81 Å³/atom. Energy +6.8 meV/atom above DFT's lowest, where the learned potential had +8.5 above its own lowest of these.
On the final k-mesh, 3×2×2, the largest force is 0.029 eV/Å.
The gap is 1.98 eV, and the smallest direct one 2.08 eV.
The valence top lies at k = (0.333, 0.000, 0.000) in the calculated cell's axes in the up spin, and is, by the weights at the k-mesh's own edge, 51% Br p, 36% Mn d and 10% Pb s. Its inverse masses along x, y and z are 0.49, 0.20 and 0.05 per electron mass.
The conduction bottom lies at k = (0.000, 0.000, 0.500) in the calculated cell's axes in the down spin, and is, by the weights at the k-mesh's own edge, 35% Hg s, 35% Br p, 8% Pb p, 7% Br s and 5% Mn d. Its inverse masses along x, y and z are 0.49, 0.66 and 0.56 per electron mass.
The net moment's size is 10.00 μB for the 40 atoms, with Mn 4.34 to 4.36 in the atoms' spheres.
The relaxation and the bands in r²SCAN+rVV10 took 92.6 CPU core-hours.

F2-6, an ordering of polymorph F2, has 40 atoms in the cell that was calculated.
Relaxed:
P1; a 7.905, b 14.043, c 14.120, α 69.2, β 89.9, γ 89.7
Cs 0.006 0.626 0.143
Cs 0.995 0.872 0.356
Cs 0.490 0.386 0.362
Cs 0.492 0.618 0.612
Cs 0.991 0.131 0.618
Cs 0.013 0.369 0.884
Cs 0.507 0.880 0.888
Cs 0.509 0.118 0.134
Sr 0.496 0.007 0.498
Sr 0.999 0.750 0.750
Mn 0.500 0.250 0.750
Mn 0.000 0.249 0.251
Hg 0.500 0.750 0.249
Pb 0.505 0.493 0.002
Pb 0.006 0.016 0.994
Pb 0.994 0.484 0.506
Br 0.321 0.121 0.897
Br 0.011 0.133 0.135
Br 0.242 0.860 0.134
Br 0.189 0.392 0.115
Br 0.990 0.365 0.367
Br 0.283 0.162 0.343
Br 0.734 0.885 0.117
Br 0.498 0.875 0.369
Br 0.757 0.638 0.363
Br 0.810 0.107 0.387
Br 0.488 0.124 0.643
Br 0.670 0.840 0.660
Br 0.265 0.616 0.382
Br 0.985 0.609 0.635
Br 0.215 0.341 0.659
Br 0.168 0.907 0.578
Br 0.012 0.891 0.865
Br 0.328 0.658 0.841
Br 0.679 0.379 0.601
Br 0.514 0.377 0.856
Br 0.785 0.160 0.841
Br 0.828 0.591 0.923
Br 0.503 0.625 0.127
Br 0.719 0.338 0.158
Cs has 9 or 10 Br at 3.60–4.35 Å (uncounted ones from 4.34); Sr has 6 Br at 2.96–3.03 Å; Mn has 6 Br at 2.64–2.71 Å; Hg has 6 Br at 2.72–2.86 Å; Pb has 6 Br at 2.94–3.05 Å.
By those neighbours, the Cs polyhedra share corners, edges and faces with one another and form a three-dimensional network; the Sr polyhedra share corners with one another and form chains; no two Mn share an anion; no two Hg share an anion; no two Pb share an anion. All the bonds between cations and anions together form a three-dimensional network.
Volume 36.62 Å³/atom. Energy +5.3 meV/atom above DFT's lowest, where the learned potential had +8.0 above its own lowest of these.
On the final k-mesh, 3×2×2, the largest force is 0.036 eV/Å.
The gap is 1.70 eV, and the smallest direct one 1.74 eV.
The valence top lies at k = (0.333, 0.500, 0.500) in the calculated cell's axes in the up spin, and is, by the weights at the k-mesh's own edge, 51% Br p, 30% Mn d and 14% Pb s. Its inverse masses along x, y and z are 0.15, 0.21 and 0.73 per electron mass.
The conduction bottom lies at k = (0.000, 0.000, 0.000) in the calculated cell's axes in the up spin, and is, by the weights at the k-mesh's own edge, 34% Hg s, 30% Br p, 19% Pb p, 7% Br s and 4% Br d. Its inverse masses along x, y and z are 1.16, 1.00 and 1.00 per electron mass.
The net moment's size is 10.00 μB for the 40 atoms, with Mn 4.35 in the atoms' spheres.
The relaxation and the bands in r²SCAN+rVV10 took 59.5 CPU core-hours.

F2-60, an ordering of polymorph F2, has 40 atoms in the cell that was calculated.
Relaxed:
P1; a 7.894, b 14.040, c 14.124, α 69.4, β 90.0, γ 89.7
Cs 0.993 0.869 0.361
Cs 0.991 0.631 0.109
Cs 0.515 0.618 0.636
Cs 0.483 0.379 0.365
Cs 0.008 0.366 0.891
Cs 0.008 0.134 0.639
Cs 0.492 0.128 0.104
Cs 0.510 0.877 0.893
Sr 0.491 0.734 0.255
Sr 0.500 0.999 0.500
Mn 0.499 0.501 0.999
Mn 0.997 0.501 0.499
Hg 0.999 0.000 0.999
Pb 0.505 0.267 0.743
Pb 0.007 0.746 0.749
Pb 0.992 0.255 0.251
Br 0.740 0.111 0.886
Br 0.006 0.877 0.878
Br 0.771 0.860 0.133
Br 0.833 0.912 0.590
Br 0.014 0.632 0.602
Br 0.697 0.641 0.867
Br 0.263 0.893 0.112
Br 0.486 0.618 0.115
Br 0.177 0.625 0.349
Br 0.223 0.590 0.901
Br 0.512 0.384 0.884
Br 0.301 0.361 0.132
Br 0.713 0.588 0.408
Br 0.981 0.368 0.397
Br 0.822 0.374 0.651
Br 0.774 0.409 0.097
Br 0.994 0.123 0.123
Br 0.668 0.156 0.327
Br 0.284 0.411 0.590
Br 0.514 0.143 0.613
Br 0.232 0.138 0.867
Br 0.170 0.090 0.410
Br 0.487 0.857 0.388
Br 0.333 0.842 0.673
Cs has 9 or 10 Br at 3.59–4.37 Å (uncounted ones from 4.38); Sr has 6 Br at 2.96–3.01 Å; Mn has 6 Br at 2.64–2.73 Å; Hg has 6 Br at 2.72–2.85 Å; Pb has 6 Br at 2.93–3.04 Å.
By those neighbours, the Cs polyhedra share corners, edges and faces with one another and form a three-dimensional network; the Sr polyhedra share corners with one another and form isolated groups; no two Mn share an anion; no two Hg share an anion; no two Pb share an anion. All the bonds between cations and anions together form a three-dimensional network.
Volume 36.63 Å³/atom. Energy +6.3 meV/atom above DFT's lowest, where the learned potential had +9.4 above its own lowest of these.
On the final k-mesh, 3×2×2, the largest force is 0.040 eV/Å.
The gap is 1.73 eV, and the smallest direct one 1.80 eV.
The valence top lies at k = (0.333, 0.000, 0.500) in the calculated cell's axes in the up spin, and is, by the weights at the k-mesh's own edge, 51% Br p, 34% Mn d and 12% Pb s. Its inverse masses along x, y and z are 0.71, 0.08 and 0.54 per electron mass.
The conduction bottom lies at k = (0.000, 0.000, 0.000) in the calculated cell's axes in the up spin, and is, by the weights at the k-mesh's own edge, 37% Hg s, 32% Br p, 15% Pb p, 7% Br s and 4% Br d. Its inverse masses along x, y and z are 1.48, 0.47 and 0.44 per electron mass.
The net moment's size is 10.00 μB for the 40 atoms, with Mn 4.35 in the atoms' spheres.
The relaxation and the bands in r²SCAN+rVV10 took 79.37 CPU core-hours.

F3-1, one ordering of polymorph F3, has 40 atoms in the cell that was calculated.
Its relaxation, from the learned potential's structure, with the volume in Å³/atom, the pressure in GPa, the largest force in eV/Å and the energy in meV/atom above the last step's:
35.037 +0.47 0.308 +1.38
35.742 +0.10 0.304 +1.00
35.620 +0.04 0.096 +0.08
35.545 +0.02 0.026 0.00
Relaxed:
P1; a 8.951, b 10.648, c 17.027, α 84.6, β 74.8, γ 65.2
Cs 0.920 0.582 0.320
Cs 0.243 0.923 0.834
Cs 0.587 0.413 0.673
Cs 0.254 0.081 0.165
Cs 0.429 0.578 0.319
Cs 0.752 0.927 0.831
Cs 0.074 0.415 0.676
Cs 0.754 0.071 0.165
Sr 0.179 0.829 0.562
Sr 0.227 0.352 0.943
Mn 0.766 0.661 0.056
Mn 0.744 0.339 0.954
Hg 0.275 0.677 0.048
Pb 0.674 0.840 0.563
Pb 0.826 0.159 0.435
Pb 0.329 0.160 0.433
Br 0.554 0.658 0.496
Br 0.811 0.034 0.614
Br 0.426 0.542 0.909
Br 0.708 0.958 0.379
Br 0.836 0.291 0.282
Br 0.852 0.232 0.811
Br 0.663 0.706 0.716
Br 0.483 0.835 0.999
Br 0.960 0.337 0.497
Br 0.026 0.171 0.001
Br 0.628 0.785 0.196
Br 0.048 0.484 0.107
Br 0.041 0.658 0.495
Br 0.291 0.035 0.613
Br 0.882 0.531 0.905
Br 0.202 0.953 0.386
Br 0.336 0.298 0.280
Br 0.381 0.204 0.785
Br 0.171 0.690 0.721
Br 0.952 0.812 0.997
Br 0.453 0.339 0.500
Br 0.550 0.192 0.004
Br 0.141 0.779 0.193
Br 0.611 0.477 0.095
Cs has 9 Br at 3.55–4.12 Å; Sr has 6 Br at 2.94–3.14 Å; Mn has 6 Br at 2.57–3.01 Å; Hg has 4 Br at 2.56–2.97 Å; Pb has 6 Br at 2.85–3.24 Å.
By those neighbours, the Cs polyhedra share corners, edges and faces with one another and form a three-dimensional network; no two Sr share an anion; the Mn polyhedra share edges with one another and form isolated groups; no two Hg share an anion; the Pb polyhedra share edges with one another and form chains. All the bonds between cations and anions together form a three-dimensional network.

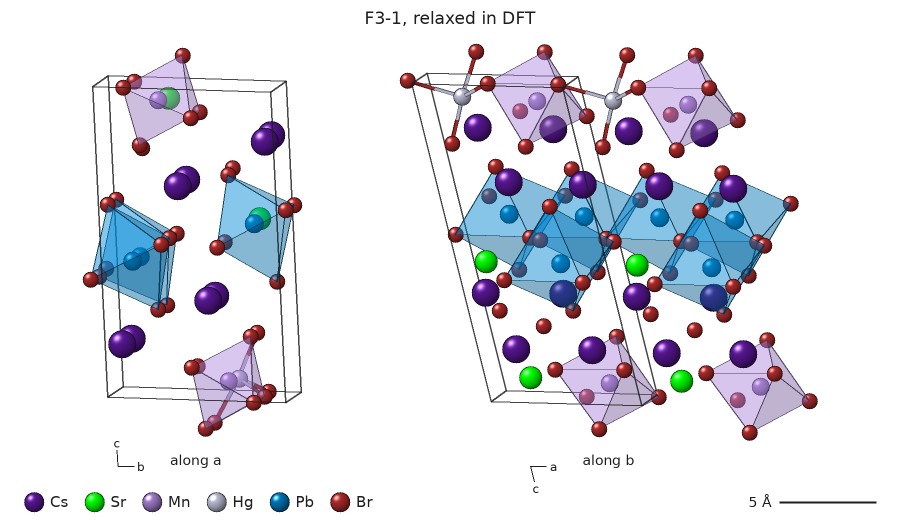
F3-1, relaxed in DFT, seen along a (left) and along b (right), with its conventional cell outlined. Polyhedra are drawn round Mn and Pb, and the bonds of Cs and Sr are left out.

Volume 35.55 Å³/atom. Energy +0.1 meV/atom above DFT's lowest, where the learned potential had +0.1 above its own lowest of these.
On the final k-mesh, 3×3×2, the largest force is 0.026 eV/Å.
The gap is 2.02 eV, and the smallest direct one 2.15 eV.
The valence top lies at k = (0.333, 0.000, 0.000) in the calculated cell's axes in the up spin, and is, by the weights at the k-mesh's own edge, 51% Br p and 48% Mn d. Its inverse masses along x, y and z are 0.15, 0.08 and 0.03 per electron mass.
The conduction bottom lies at k = (0.000, 0.000, 0.500) in the calculated cell's axes in the down spin, and is, by the weights at the k-mesh's own edge, 40% Br p, 39% Hg s, 6% Mn d, 5% Br s and 3% Hg d. Its inverse masses along x, y and z are 1.30, 0.26 and 0.17 per electron mass.
The net moment's size is 10.00 μB for the 40 atoms, with Mn 4.38 in the atoms' spheres.
The relaxation and the bands in r²SCAN+rVV10 took 93.63 CPU core-hours.
The density of states per eV and atom, smeared by 0.1 eV, against the energy in eV from the valence top. An orbital's share counts only what lies in the atoms' spheres. Energies with no states are left out. Columns: total, Mn d, Br p, Sr d, Cs p, Cs d, Hg d, Pb s, Pb p, up, down.
-8.0: 0.01 0.00 0.00 0.00 0.00 0.00 0.00 0.00 0.00 0.00 0.00
-7.8: 0.25 0.00 0.01 0.00 0.07 0.00 0.00 0.09 0.00 0.12 0.12
-7.6: 1.07 0.00 0.03 0.00 0.56 0.00 0.00 0.22 0.00 0.54 0.54
-7.4: 2.43 0.00 0.03 0.00 1.91 0.00 0.01 0.08 0.00 1.22 1.21
-7.2: 2.58 0.00 0.02 0.00 2.14 0.00 0.01 0.04 0.00 1.29 1.29
-7.0: 0.42 0.00 0.00 0.00 0.35 0.00 0.01 0.00 0.00 0.21 0.21
-6.8: 0.18 0.00 0.02 0.00 0.01 0.00 0.12 0.00 0.00 0.09 0.09
-6.6: 0.06 0.00 0.01 0.00 0.00 0.00 0.04 0.00 0.00 0.03 0.03
-6.4: 0.20 0.00 0.00 0.00 0.00 0.00 0.16 0.00 0.00 0.10 0.10
-6.2: 0.53 0.00 0.01 0.00 0.00 0.00 0.45 0.00 0.00 0.27 0.27
-6.0: 0.25 0.00 0.00 0.00 0.00 0.00 0.22 0.00 0.00 0.12 0.13
-5.8: 0.01 0.00 0.00 0.00 0.00 0.00 0.01 0.00 0.00 0.00 0.00
-4.8: 0.01 0.00 0.00 0.00 0.00 0.00 0.00 0.00 0.00 0.01 0.00
-4.6: 0.15 0.00 0.04 0.00 0.00 0.00 0.01 0.00 0.00 0.08 0.07
-4.4: 0.09 0.00 0.02 0.00 0.00 0.00 0.01 0.00 0.00 0.03 0.06
-4.2: 0.01 0.00 0.00 0.00 0.00 0.00 0.00 0.00 0.00 0.01 0.00
-4.0: 0.10 0.00 0.04 0.00 0.00 0.00 0.00 0.00 0.00 0.10 0.00
-3.8: 0.15 0.01 0.06 0.00 0.00 0.00 0.00 0.00 0.00 0.13 0.02
-3.6: 0.26 0.02 0.10 0.00 0.00 0.00 0.00 0.00 0.00 0.11 0.15
-3.4: 0.76 0.10 0.29 0.00 0.01 0.00 0.00 0.00 0.02 0.48 0.29
-3.2: 0.95 0.12 0.38 0.00 0.01 0.00 0.00 0.00 0.02 0.59 0.36
-3.0: 1.02 0.07 0.43 0.00 0.01 0.00 0.00 0.00 0.03 0.56 0.46
-2.8: 1.09 0.10 0.47 0.00 0.01 0.00 0.00 0.00 0.02 0.62 0.47
-2.6: 0.98 0.08 0.44 0.00 0.01 0.00 0.00 0.00 0.02 0.51 0.47
-2.4: 1.00 0.08 0.47 0.01 0.01 0.00 0.00 0.00 0.01 0.48 0.52
-2.2: 1.40 0.06 0.72 0.01 0.02 0.00 0.00 0.00 0.01 0.67 0.74
-2.0: 1.66 0.07 0.87 0.01 0.02 0.00 0.01 0.00 0.00 0.80 0.85
-1.8: 1.95 0.06 1.07 0.01 0.03 0.01 0.01 0.00 0.00 0.95 1.01
-1.6: 2.19 0.05 1.23 0.01 0.03 0.01 0.00 0.00 0.00 1.07 1.12
-1.4: 1.81 0.05 1.02 0.00 0.03 0.01 0.00 0.00 0.00 0.90 0.90
-1.2: 1.36 0.05 0.77 0.00 0.02 0.00 0.01 0.01 0.00 0.73 0.63
-1.0: 1.02 0.03 0.58 0.00 0.01 0.00 0.01 0.03 0.00 0.53 0.49
-0.8: 0.60 0.01 0.33 0.00 0.00 0.00 0.01 0.05 0.00 0.31 0.29
-0.6: 0.29 0.03 0.15 0.00 0.00 0.00 0.00 0.03 0.00 0.19 0.10
-0.4: 0.09 0.03 0.04 0.00 0.00 0.00 0.00 0.00 0.00 0.09 0.00
-0.2: 0.18 0.07 0.07 0.00 0.00 0.00 0.00 0.00 0.00 0.18 0.00
0.0: 0.12 0.05 0.05 0.00 0.00 0.00 0.00 0.00 0.00 0.12 0.00
0.2: 0.01 0.00 0.00 0.00 0.00 0.00 0.00 0.00 0.00 0.01 0.00
2.0: 0.05 0.00 0.01 0.00 0.00 0.00 0.00 0.00 0.00 0.02 0.04
2.2: 0.16 0.00 0.05 0.00 0.00 0.00 0.00 0.00 0.00 0.08 0.07
2.4: 0.04 0.00 0.01 0.00 0.00 0.00 0.00 0.00 0.00 0.03 0.01
2.8: 0.02 0.00 0.00 0.00 0.00 0.00 0.00 0.00 0.01 0.01 0.01
3.0: 0.06 0.00 0.00 0.00 0.00 0.00 0.00 0.00 0.02 0.03 0.03
3.2: 0.05 0.03 0.00 0.00 0.00 0.00 0.00 0.00 0.00 0.00 0.04
3.4: 0.44 0.22 0.03 0.00 0.00 0.00 0.00 0.00 0.04 0.07 0.37
3.6: 0.57 0.27 0.04 0.00 0.00 0.00 0.00 0.00 0.06 0.11 0.46
3.8: 0.53 0.12 0.06 0.00 0.00 0.00 0.00 0.00 0.10 0.19 0.34
4.0: 0.52 0.16 0.05 0.00 0.00 0.00 0.00 0.00 0.09 0.15 0.36
4.2: 0.61 0.13 0.07 0.00 0.00 0.01 0.00 0.00 0.14 0.24 0.38
4.4: 0.55 0.01 0.07 0.00 0.00 0.01 0.00 0.00 0.17 0.27 0.28
4.6: 0.24 0.00 0.03 0.01 0.00 0.00 0.00 0.00 0.06 0.14 0.10
4.8: 0.16 0.00 0.02 0.01 0.00 0.01 0.00 0.00 0.01 0.11 0.05
5.0: 0.24 0.00 0.02 0.02 0.00 0.01 0.00 0.00 0.00 0.14 0.10
5.2: 0.44 0.00 0.02 0.08 0.00 0.03 0.00 0.00 0.00 0.22 0.22
5.4: 0.68 0.00 0.04 0.16 0.00 0.03 0.00 0.00 0.01 0.34 0.34
5.6: 0.61 0.01 0.03 0.11 0.00 0.04 0.00 0.00 0.01 0.31 0.30
5.8: 0.57 0.00 0.03 0.06 0.01 0.06 0.00 0.00 0.00 0.30 0.27
6.0: 0.67 0.00 0.03 0.04 0.01 0.08 0.00 0.00 0.00 0.33 0.35

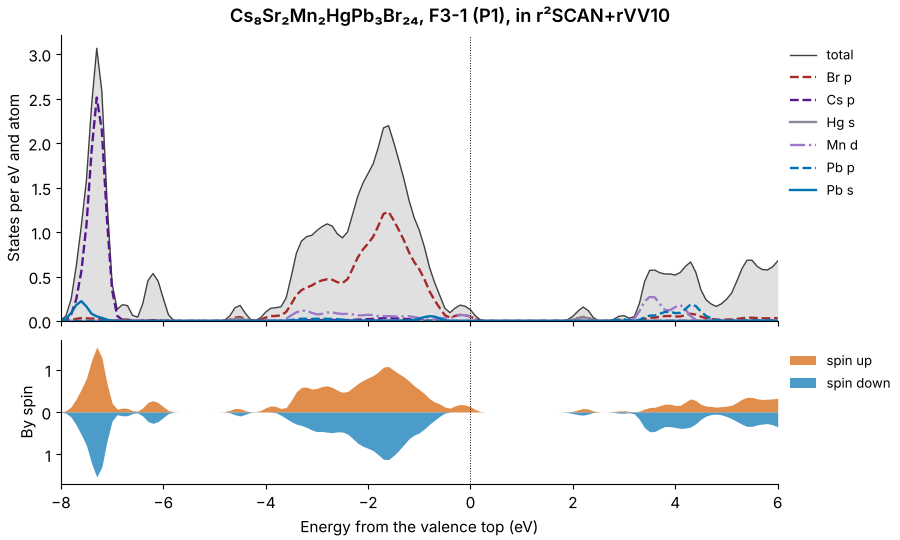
Density of states of F3-1, smeared by 0.1 eV. The gap on the k-mesh is 2.02 eV. The valence top has most weight on Br p, and the conduction bottom on Br p. No bands along a path were calculated for this cell of 40 atoms.

F3-105, an ordering of polymorph F3, has 40 atoms in the cell that was calculated.
Its relaxation, from the learned potential's structure, with the volume in Å³/atom, the pressure in GPa, the largest force in eV/Å and the energy in meV/atom above the last step's:
35.049 +0.47 0.311 +1.30
35.755 +0.10 0.305 +0.90
35.652 +0.04 0.091 +0.07
35.569 +0.01 0.027 0.00
Relaxed:
P1; a 8.944, b 10.662, c 17.026, α 84.7, β 74.8, γ 65.3
Cs 0.485 0.432 0.838
Cs 0.996 0.580 0.169
Cs 0.317 0.922 0.679
Cs 0.163 0.088 0.322
Cs 0.993 0.439 0.833
Cs 0.496 0.591 0.168
Cs 0.829 0.922 0.678
Cs 0.671 0.086 0.323
Sr 0.470 0.860 0.946
Sr 0.072 0.663 0.439
Mn 0.986 0.849 0.957
Mn 0.007 0.172 0.058
Hg 0.514 0.185 0.051
Pb 0.915 0.343 0.567
Pb 0.572 0.663 0.438
Pb 0.425 0.333 0.565
Br 0.798 0.159 0.500
Br 0.696 0.840 0.506
Br 0.793 0.702 0.007
Br 0.726 0.344 0.001
Br 0.953 0.463 0.385
Br 0.533 0.540 0.619
Br 0.853 0.989 0.097
Br 0.666 0.052 0.911
Br 0.906 0.213 0.721
Br 0.579 0.804 0.286
Br 0.624 0.712 0.787
Br 0.870 0.294 0.199
Br 0.285 0.162 0.500
Br 0.205 0.842 0.503
Br 0.267 0.681 0.004
Br 0.192 0.324 0.999
Br 0.444 0.462 0.386
Br 0.053 0.544 0.613
Br 0.292 0.996 0.109
Br 0.127 0.040 0.907
Br 0.412 0.203 0.722
Br 0.078 0.802 0.283
Br 0.095 0.741 0.813
Br 0.384 0.288 0.196
Cs has 9 Br at 3.56–4.16 Å; Sr has 6 Br at 2.93–3.14 Å; Mn has 6 Br at 2.57–3.04 Å; Hg has 4 Br at 2.56–2.97 Å; Pb has 6 Br at 2.85–3.23 Å.
By those neighbours, the Cs polyhedra share corners, edges and faces with one another and form a three-dimensional network; no two Sr share an anion; the Mn polyhedra share edges with one another and form isolated groups; no two Hg share an anion; the Pb polyhedra share edges with one another and form chains. All the bonds between cations and anions together form a three-dimensional network.

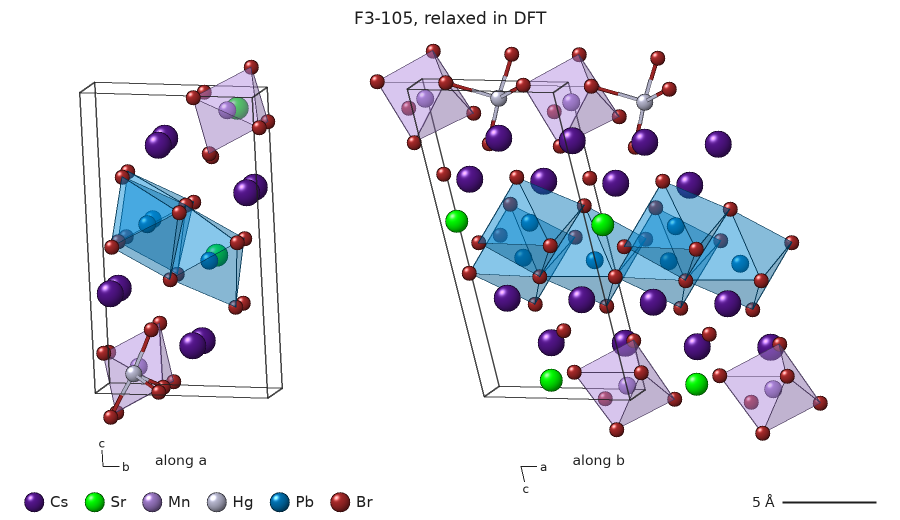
F3-105, relaxed in DFT, seen along a (left) and along b (right), with its conventional cell outlined. Polyhedra are drawn round Mn and Pb, and the bonds of Cs and Sr are left out.

Volume 35.57 Å³/atom. Energy +0.6 meV/atom above DFT's lowest, where the learned potential had +0.9 above its own lowest of these.
On the final k-mesh, 3×3×2, the largest force is 0.028 eV/Å.
The gap is 2.02 eV, and the smallest direct one 2.15 eV.
The valence top lies at k = (0.333, 0.000, 0.000) in the calculated cell's axes in the up spin, and is, by the weights at the k-mesh's own edge, 50% Br p and 48% Mn d. Its inverse masses along x, y and z are 0.14, 0.07 and 0.01 per electron mass.
The conduction bottom lies at k = (0.000, 0.000, 0.500) in the calculated cell's axes in the down spin, and is, by the weights at the k-mesh's own edge, 40% Br p, 39% Hg s, 6% Mn d, 5% Br s and 3% Hg d. Its inverse masses along x, y and z are 1.28, 0.24 and 0.14 per electron mass.
The net moment's size is 10.00 μB for the 40 atoms, with Mn 4.38 in the atoms' spheres.
The relaxation and the bands in r²SCAN+rVV10 took 92.53 CPU core-hours.
The density of states per eV and atom, smeared by 0.1 eV, against the energy in eV from the valence top. An orbital's share counts only what lies in the atoms' spheres. Energies with no states are left out. Columns: total, Mn d, Br p, Sr d, Cs p, Cs d, Hg d, Pb s, Pb p, up, down.
-8.0: 0.01 0.00 0.00 0.00 0.00 0.00 0.00 0.00 0.00 0.00 0.00
-7.8: 0.29 0.00 0.01 0.00 0.08 0.00 0.00 0.11 0.00 0.14 0.14
-7.6: 1.10 0.00 0.03 0.00 0.59 0.00 0.00 0.22 0.00 0.55 0.55
-7.4: 2.43 0.00 0.03 0.00 1.92 0.00 0.01 0.08 0.00 1.22 1.21
-7.2: 2.58 0.00 0.02 0.00 2.14 0.00 0.01 0.03 0.00 1.28 1.29
-7.0: 0.35 0.00 0.00 0.00 0.30 0.00 0.00 0.00 0.00 0.17 0.18
-6.8: 0.16 0.00 0.02 0.00 0.01 0.00 0.11 0.00 0.00 0.08 0.08
-6.6: 0.08 0.00 0.01 0.00 0.00 0.00 0.06 0.00 0.00 0.04 0.04
-6.4: 0.15 0.00 0.00 0.00 0.00 0.00 0.13 0.00 0.00 0.08 0.07
-6.2: 0.53 0.00 0.01 0.00 0.00 0.00 0.45 0.00 0.00 0.27 0.27
-6.0: 0.30 0.00 0.00 0.00 0.00 0.00 0.25 0.00 0.00 0.15 0.15
-5.8: 0.01 0.00 0.00 0.00 0.00 0.00 0.01 0.00 0.00 0.01 0.01
-4.8: 0.01 0.00 0.00 0.00 0.00 0.00 0.00 0.00 0.00 0.01 0.00
-4.6: 0.13 0.00 0.03 0.00 0.00 0.00 0.01 0.00 0.00 0.08 0.06
-4.4: 0.11 0.00 0.03 0.00 0.00 0.00 0.01 0.00 0.00 0.04 0.07
-4.2: 0.01 0.00 0.00 0.00 0.00 0.00 0.00 0.00 0.00 0.01 0.00
-4.0: 0.10 0.00 0.04 0.00 0.00 0.00 0.00 0.00 0.00 0.10 0.00
-3.8: 0.15 0.01 0.06 0.00 0.00 0.00 0.00 0.00 0.00 0.13 0.02
-3.6: 0.27 0.03 0.10 0.00 0.00 0.00 0.00 0.00 0.00 0.11 0.15
-3.4: 0.77 0.10 0.30 0.00 0.01 0.00 0.00 0.00 0.02 0.48 0.30
-3.2: 0.96 0.12 0.38 0.00 0.01 0.00 0.00 0.00 0.02 0.59 0.37
-3.0: 1.04 0.08 0.44 0.00 0.01 0.00 0.00 0.00 0.03 0.57 0.46
-2.8: 1.06 0.10 0.45 0.00 0.01 0.00 0.00 0.00 0.02 0.59 0.46
-2.6: 0.97 0.08 0.43 0.00 0.01 0.00 0.00 0.00 0.02 0.51 0.46
-2.4: 1.04 0.08 0.49 0.01 0.01 0.00 0.00 0.00 0.01 0.50 0.54
-2.2: 1.42 0.07 0.72 0.01 0.02 0.00 0.00 0.00 0.01 0.68 0.73
-2.0: 1.66 0.07 0.88 0.01 0.02 0.00 0.01 0.00 0.00 0.81 0.86
-1.8: 2.03 0.06 1.11 0.01 0.03 0.01 0.01 0.00 0.00 0.99 1.04
-1.6: 2.12 0.05 1.19 0.01 0.03 0.01 0.00 0.00 0.00 1.03 1.09
-1.4: 1.75 0.05 0.99 0.00 0.03 0.01 0.00 0.00 0.00 0.88 0.87
-1.2: 1.29 0.05 0.73 0.00 0.02 0.00 0.01 0.01 0.00 0.69 0.60
-1.0: 1.04 0.04 0.59 0.00 0.01 0.00 0.01 0.03 0.00 0.54 0.50
-0.8: 0.68 0.02 0.38 0.00 0.00 0.00 0.01 0.06 0.00 0.36 0.33
-0.6: 0.25 0.03 0.12 0.00 0.00 0.00 0.00 0.02 0.00 0.17 0.08
-0.4: 0.08 0.03 0.03 0.00 0.00 0.00 0.00 0.00 0.00 0.08 0.00
-0.2: 0.18 0.07 0.07 0.00 0.00 0.00 0.00 0.00 0.00 0.18 0.00
0.0: 0.13 0.05 0.05 0.00 0.00 0.00 0.00 0.00 0.00 0.13 0.00
0.2: 0.01 0.00 0.00 0.00 0.00 0.00 0.00 0.00 0.00 0.01 0.00
2.0: 0.05 0.00 0.01 0.00 0.00 0.00 0.00 0.00 0.00 0.02 0.04
2.2: 0.16 0.00 0.05 0.00 0.00 0.00 0.00 0.00 0.00 0.08 0.07
2.4: 0.04 0.00 0.01 0.00 0.00 0.00 0.00 0.00 0.00 0.03 0.01
2.8: 0.02 0.00 0.00 0.00 0.00 0.00 0.00 0.00 0.01 0.01 0.01
3.0: 0.06 0.00 0.00 0.00 0.00 0.00 0.00 0.00 0.02 0.03 0.03
3.2: 0.05 0.03 0.00 0.00 0.00 0.00 0.00 0.00 0.00 0.01 0.05
3.4: 0.44 0.22 0.02 0.00 0.00 0.00 0.00 0.00 0.04 0.07 0.37
3.6: 0.58 0.26 0.04 0.00 0.00 0.00 0.00 0.00 0.06 0.12 0.46
3.8: 0.60 0.13 0.06 0.00 0.00 0.00 0.00 0.00 0.12 0.22 0.38
4.0: 0.50 0.15 0.05 0.00 0.00 0.00 0.00 0.00 0.09 0.16 0.35
4.2: 0.68 0.14 0.07 0.00 0.00 0.01 0.00 0.00 0.16 0.25 0.42
4.4: 0.46 0.01 0.06 0.00 0.00 0.00 0.00 0.00 0.14 0.23 0.23
4.6: 0.20 0.00 0.03 0.00 0.00 0.00 0.00 0.00 0.05 0.12 0.08
4.8: 0.17 0.00 0.02 0.01 0.00 0.01 0.00 0.00 0.01 0.13 0.04
5.0: 0.23 0.00 0.02 0.02 0.00 0.01 0.00 0.00 0.00 0.13 0.10
5.2: 0.41 0.00 0.02 0.08 0.00 0.02 0.00 0.00 0.00 0.20 0.21
5.4: 0.74 0.01 0.04 0.17 0.00 0.03 0.00 0.00 0.01 0.38 0.36
5.6: 0.62 0.01 0.03 0.11 0.00 0.04 0.00 0.00 0.01 0.30 0.31
5.8: 0.58 0.00 0.03 0.06 0.01 0.06 0.00 0.00 0.00 0.30 0.28
6.0: 0.68 0.00 0.03 0.04 0.01 0.08 0.00 0.00 0.00 0.32 0.36

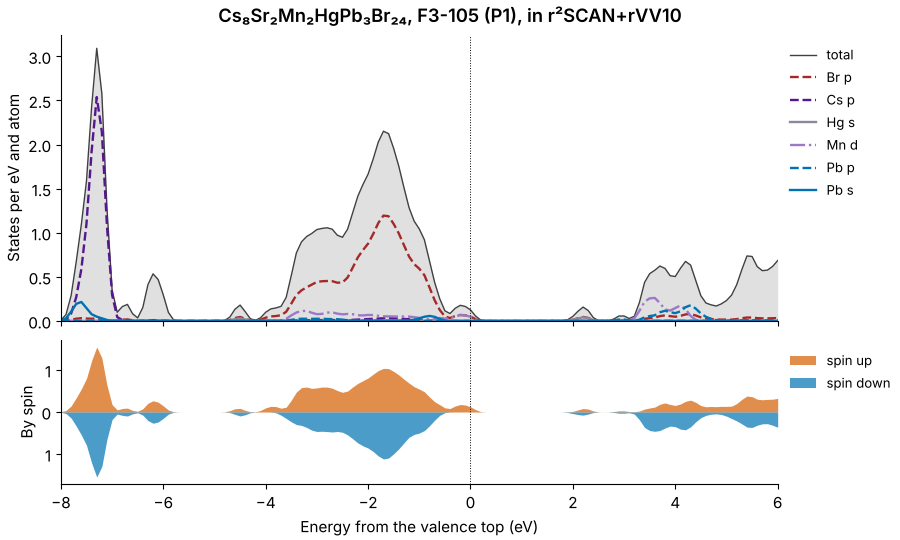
Density of states of F3-105, smeared by 0.1 eV. The gap on the k-mesh is 2.02 eV. The valence top has most weight on Br p, and the conduction bottom on Br p. No bands along a path were calculated for this cell of 40 atoms.

F3-199, an ordering of polymorph F3, has 40 atoms in the cell that was calculated.
Its relaxation, from the learned potential's structure, with the volume in Å³/atom, the pressure in GPa, the largest force in eV/Å and the energy in meV/atom above the last step's:
35.264 +0.73 2.188 +62.47
34.563 +1.14 2.217 +62.65
35.231 +0.65 1.871 +42.73
35.222 +0.58 1.476 +30.30
35.251 +0.49 1.191 +18.98
35.266 +0.38 0.919 +11.71
35.240 +0.31 0.489 +4.88
35.219 +0.27 0.418 +2.43
35.368 +0.14 0.310 +2.03
35.503 -0.12 0.302 +2.52
35.521 -0.02 0.379 +1.36
35.459 -0.02 0.185 +1.00
35.377 +0.05 0.320 +2.04
35.380 +0.07 0.251 +1.75
35.418 +0.04 0.298 +1.48
35.455 +0.01 0.245 +0.77
35.380 +0.06 0.276 +1.17
35.429 +0.03 0.453 +1.59
35.440 -0.02 0.238 +0.79
35.426 +0.02 0.206 +0.29
35.393 +0.04 0.193 +0.50
35.441 -0.01 0.062 +0.10
35.404 -0.02 0.135 +0.08
35.357 +0.05 0.059 +0.03
35.401 +0.02 0.047 +0.05
35.410 +0.04 0.020 0.00
Relaxed:
P1; a 8.899, b 10.609, c 17.083, α 84.3, β 75.0, γ 65.4
Cs 0.074 0.428 0.172
Cs 0.422 0.589 0.826
Cs 0.757 0.931 0.326
Cs 0.747 0.089 0.667
Cs 0.581 0.425 0.173
Cs 0.912 0.598 0.826
Cs 0.243 0.928 0.324
Cs 0.248 0.096 0.663
Sr 0.317 0.171 0.938
Sr 0.268 0.667 0.559
Mn 0.732 0.345 0.443
Mn 0.179 0.839 0.059
Hg 0.759 0.677 0.548
Pb 0.673 0.850 0.063
Pb 0.827 0.165 0.936
Pb 0.236 0.344 0.435
Br 0.021 0.180 0.494
Br 0.457 0.852 0.492
Br 0.517 0.684 0.003
Br 0.943 0.357 0.998
Br 0.609 0.467 0.592
Br 0.881 0.540 0.401
Br 0.201 0.957 0.901
Br 0.278 0.032 0.105
Br 0.864 0.233 0.302
Br 0.627 0.792 0.694
Br 0.665 0.713 0.214
Br 0.834 0.305 0.784
Br 0.553 0.186 0.496
Br 0.958 0.835 0.492
Br 0.052 0.682 0.001
Br 0.457 0.339 0.005
Br 0.073 0.480 0.605
Br 0.441 0.529 0.392
Br 0.688 0.972 0.883
Br 0.847 0.027 0.108
Br 0.385 0.203 0.278
Br 0.118 0.813 0.716
Br 0.170 0.718 0.198
Br 0.328 0.312 0.780
Cs has 9 Br at 3.57–4.17 Å; Sr has 6 Br at 2.94–3.09 Å; Mn has 6 Br at 2.56–2.85 Å; Hg has 6 Br at 2.64–3.04 Å; Pb has 6 Br at 2.84–3.21 Å.
By those neighbours, the Cs polyhedra share corners, edges and faces with one another and form a three-dimensional network; no two Sr share an anion; no two Mn share an anion; no two Hg share an anion; the Pb polyhedra share edges with one another and form isolated groups. All the bonds between cations and anions together form a three-dimensional network.

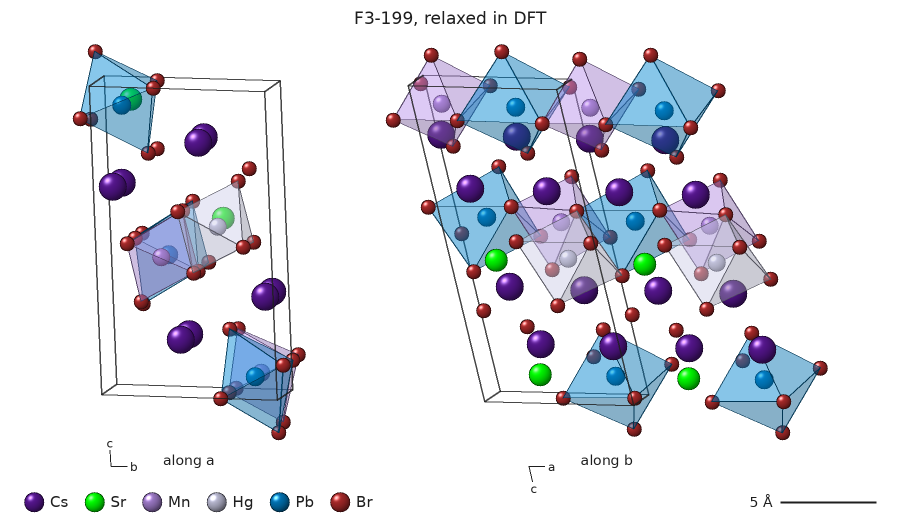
F3-199, relaxed in DFT, seen along a (left) and along b (right), with its conventional cell outlined. Polyhedra are drawn round Mn, Hg and Pb, and the bonds of Cs and Sr are left out.

Volume 35.41 Å³/atom. Energy +0.7 meV/atom above DFT's lowest, where the learned potential had +1.6 above its own lowest of these.
On the final k-mesh, 3×3×2, the largest force is 0.017 eV/Å.
The gap is 2.26 eV, and the smallest direct one 2.29 eV.
The valence top lies at k = (0.000, 0.000, 0.000) in the calculated cell's axes in the up spin, and is, by the weights at the k-mesh's own edge, 51% Br p and 46% Mn d. Its inverse masses along x, y and z are 0.05, 0.16 and 0.12 per electron mass.
The conduction bottom lies at k = (0.000, 0.000, 0.000) in the calculated cell's axes in the down spin, and is, by the weights at the k-mesh's own edge, 44% Hg s, 41% Br p and 5% Br s. Its inverse masses along x, y and z are 0.89, 0.22 and 0.02 per electron mass.
The net moment's size is 10.00 μB for the 40 atoms, with Mn 4.38 in the atoms' spheres.
The relaxation and the bands in r²SCAN+rVV10 took 16124 s on 60 CPU cores (Intel(R) Xeon(R) Processor).
The density of states per eV and atom, smeared by 0.1 eV, against the energy in eV from the valence top. An orbital's share counts only what lies in the atoms' spheres. Energies with no states are left out. Columns: total, Pb s, Pb p, Sr d, Br p, Mn d, Hg d, Cs p, Cs d, up, down.
-7.6: 0.23 0.07 0.00 0.00 0.01 0.00 0.00 0.09 0.00 0.12 0.11
-7.4: 1.22 0.27 0.00 0.00 0.04 0.00 0.00 0.61 0.00 0.61 0.61
-7.2: 2.51 0.06 0.00 0.00 0.03 0.00 0.00 2.01 0.00 1.26 1.25
-7.0: 2.55 0.04 0.00 0.00 0.02 0.00 0.00 2.12 0.00 1.27 1.28
-6.8: 0.25 0.00 0.00 0.00 0.00 0.00 0.00 0.21 0.00 0.12 0.12
-6.4: 0.04 0.00 0.00 0.00 0.00 0.00 0.03 0.00 0.00 0.02 0.02
-6.2: 0.20 0.00 0.00 0.00 0.01 0.00 0.15 0.00 0.00 0.10 0.10
-6.0: 0.37 0.00 0.00 0.00 0.01 0.00 0.30 0.00 0.00 0.18 0.18
-5.8: 0.58 0.00 0.00 0.00 0.01 0.00 0.49 0.00 0.00 0.29 0.29
-5.6: 0.06 0.00 0.00 0.00 0.00 0.00 0.05 0.00 0.00 0.03 0.03
-4.6: 0.03 0.00 0.00 0.00 0.01 0.00 0.00 0.00 0.00 0.02 0.01
-4.4: 0.20 0.00 0.00 0.00 0.05 0.00 0.01 0.00 0.00 0.10 0.10
-4.2: 0.02 0.00 0.00 0.00 0.01 0.00 0.00 0.00 0.00 0.01 0.01
-4.0: 0.01 0.00 0.00 0.00 0.00 0.00 0.00 0.00 0.00 0.01 0.00
-3.8: 0.15 0.00 0.00 0.00 0.06 0.00 0.00 0.00 0.00 0.15 0.00
-3.6: 0.15 0.00 0.00 0.00 0.06 0.00 0.00 0.00 0.00 0.10 0.05
-3.4: 0.42 0.00 0.01 0.00 0.15 0.07 0.00 0.00 0.00 0.23 0.19
-3.2: 0.85 0.00 0.02 0.00 0.30 0.17 0.00 0.01 0.00 0.63 0.22
-3.0: 0.95 0.00 0.03 0.00 0.38 0.09 0.00 0.01 0.00 0.52 0.44
-2.8: 0.88 0.00 0.02 0.00 0.37 0.07 0.00 0.01 0.00 0.46 0.42
-2.6: 0.90 0.00 0.02 0.00 0.39 0.07 0.00 0.01 0.00 0.44 0.46
-2.4: 0.96 0.00 0.02 0.00 0.45 0.06 0.00 0.01 0.00 0.51 0.46
-2.2: 1.10 0.00 0.01 0.00 0.52 0.08 0.00 0.01 0.00 0.55 0.56
-2.0: 1.38 0.00 0.01 0.01 0.68 0.10 0.00 0.01 0.00 0.65 0.73
-1.8: 1.70 0.00 0.01 0.01 0.89 0.07 0.00 0.02 0.00 0.84 0.86
-1.6: 1.87 0.00 0.00 0.01 1.02 0.05 0.01 0.03 0.01 0.93 0.95
-1.4: 2.24 0.00 0.00 0.01 1.26 0.04 0.01 0.04 0.01 1.11 1.13
-1.2: 2.00 0.00 0.00 0.00 1.15 0.04 0.01 0.03 0.01 1.02 0.98
-1.0: 1.49 0.01 0.00 0.00 0.87 0.04 0.01 0.02 0.00 0.76 0.73
-0.8: 0.76 0.02 0.00 0.00 0.43 0.02 0.02 0.01 0.00 0.39 0.37
-0.6: 0.50 0.06 0.00 0.00 0.27 0.01 0.01 0.00 0.00 0.26 0.24
-0.4: 0.33 0.03 0.00 0.00 0.16 0.05 0.00 0.00 0.00 0.23 0.09
-0.2: 0.21 0.00 0.00 0.00 0.09 0.07 0.00 0.00 0.00 0.21 0.00
0.0: 0.14 0.00 0.00 0.00 0.05 0.05 0.00 0.00 0.00 0.14 0.00
0.2: 0.01 0.00 0.00 0.00 0.00 0.00 0.00 0.00 0.00 0.01 0.00
2.2: 0.06 0.00 0.00 0.00 0.02 0.00 0.00 0.00 0.00 0.02 0.03
2.4: 0.17 0.00 0.00 0.00 0.05 0.00 0.00 0.00 0.00 0.08 0.08
2.6: 0.02 0.00 0.00 0.00 0.01 0.00 0.00 0.00 0.00 0.02 0.01
3.2: 0.07 0.00 0.02 0.00 0.01 0.01 0.00 0.00 0.00 0.03 0.04
3.4: 0.35 0.00 0.05 0.00 0.02 0.14 0.00 0.00 0.00 0.05 0.30
3.6: 0.68 0.00 0.05 0.00 0.04 0.38 0.00 0.00 0.00 0.09 0.58
3.8: 0.25 0.00 0.05 0.00 0.03 0.07 0.00 0.00 0.00 0.12 0.14
4.0: 0.38 0.00 0.07 0.00 0.04 0.09 0.00 0.00 0.00 0.13 0.25
4.2: 0.63 0.00 0.11 0.00 0.07 0.19 0.00 0.00 0.00 0.21 0.42
4.4: 0.56 0.00 0.14 0.00 0.07 0.06 0.00 0.00 0.00 0.23 0.33
4.6: 0.49 0.00 0.14 0.00 0.07 0.01 0.00 0.00 0.01 0.25 0.25
4.8: 0.25 0.00 0.04 0.00 0.03 0.00 0.00 0.00 0.00 0.16 0.08
5.0: 0.15 0.00 0.00 0.01 0.02 0.00 0.00 0.00 0.01 0.12 0.03
5.2: 0.13 0.00 0.00 0.01 0.01 0.00 0.00 0.00 0.01 0.07 0.07
5.4: 0.35 0.00 0.00 0.06 0.02 0.00 0.00 0.00 0.02 0.15 0.20
5.6: 0.67 0.00 0.01 0.15 0.03 0.00 0.00 0.00 0.04 0.32 0.35
5.8: 0.74 0.00 0.01 0.15 0.04 0.00 0.00 0.00 0.04 0.38 0.36
6.0: 0.59 0.00 0.00 0.06 0.03 0.00 0.00 0.01 0.06 0.28 0.31
6.2: 0.65 0.00 0.01 0.04 0.03 0.00 0.00 0.01 0.08 0.32 0.33
6.4: 0.81 0.00 0.01 0.03 0.04 0.00 0.00 0.01 0.11 0.41 0.40
6.6: 0.93 0.00 0.01 0.04 0.04 0.00 0.00 0.01 0.13 0.47 0.46
6.8: 0.96 0.00 0.01 0.04 0.05 0.00 0.00 0.01 0.14 0.48 0.48

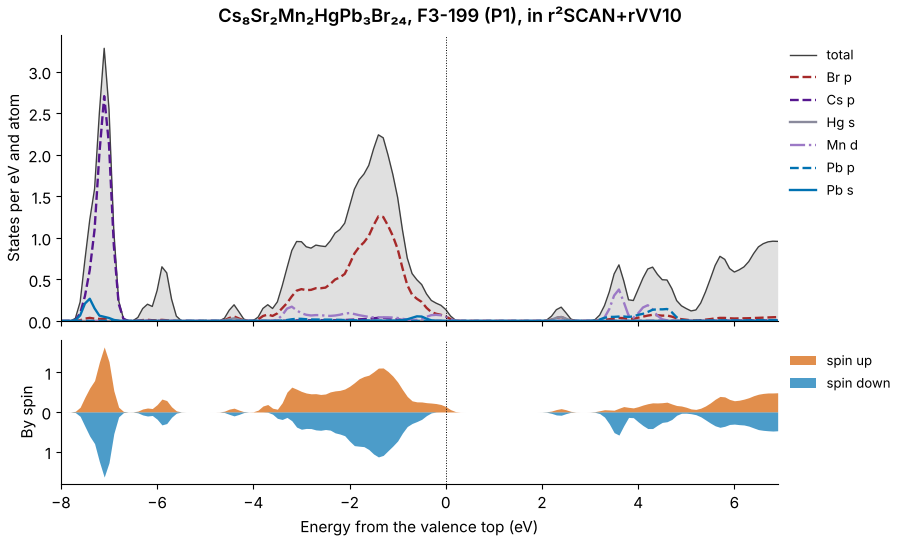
Density of states of F3-199, smeared by 0.1 eV. The gap on the k-mesh is 2.26 eV. The valence top has most weight on Br p, and the conduction bottom on Hg s. No bands along a path were calculated for this cell of 40 atoms.

F3-21, an ordering of polymorph F3, has 40 atoms in the cell that was calculated.
Its relaxation, from the learned potential's structure, with the volume in Å³/atom, the pressure in GPa, the largest force in eV/Å and the energy in meV/atom above the last step's:
35.264 +0.70 1.006 +55.50
34.563 +1.10 1.008 +55.70
35.050 +0.70 0.778 +31.46
34.911 +0.70 0.679 +21.77
34.839 +0.67 0.585 +14.89
34.912 +0.56 0.434 +7.99
35.285 +0.20 0.281 +2.48
35.744 -0.12 0.224 +1.78
35.780 -0.13 0.215 +1.32
35.489 0.00 0.240 +1.10
35.408 +0.03 0.182 +0.40
35.519 -0.02 0.247 +1.31
35.510 0.00 0.329 +0.64
35.531 -0.02 0.135 +0.26
35.459 -0.01 0.112 +0.12
35.360 +0.08 0.129 +0.25
35.483 -0.01 0.083 +0.05
35.449 +0.01 0.082 +0.08
35.420 +0.02 0.038 0.00
Relaxed:
P1; a 8.921, b 10.618, c 17.045, α 84.5, β 75.0, γ 65.3
Cs 0.492 0.420 0.834
Cs 0.990 0.589 0.172
Cs 0.320 0.932 0.679
Cs 0.153 0.098 0.330
Cs 0.000 0.429 0.832
Cs 0.496 0.590 0.171
Cs 0.820 0.928 0.678
Cs 0.667 0.090 0.330
Sr 0.560 0.673 0.443
Sr 0.071 0.666 0.443
Mn 0.012 0.174 0.055
Mn 0.421 0.342 0.563
Hg 0.982 0.845 0.949
Pb 0.479 0.845 0.938
Pb 0.505 0.167 0.063
Pb 0.913 0.349 0.569
Br 0.760 0.184 0.508
Br 0.698 0.840 0.512
Br 0.784 0.683 0.006
Br 0.725 0.332 0.002
Br 0.934 0.475 0.391
Br 0.519 0.532 0.610
Br 0.867 0.975 0.095
Br 0.665 0.038 0.890
Br 0.909 0.211 0.720
Br 0.571 0.815 0.284
Br 0.631 0.698 0.782
Br 0.874 0.288 0.197
Br 0.294 0.186 0.506
Br 0.189 0.859 0.506
Br 0.290 0.663 0.004
Br 0.190 0.334 0.004
Br 0.442 0.461 0.405
Br 0.087 0.531 0.611
Br 0.294 0.991 0.107
Br 0.141 0.053 0.903
Br 0.411 0.224 0.702
Br 0.079 0.806 0.286
Br 0.113 0.728 0.805
Br 0.362 0.309 0.219
Cs has 9 Br at 3.56–4.06 Å; Sr has 6 Br at 2.93–3.10 Å; Mn has 6 Br at 2.57–2.87 Å; Hg has 6 Br at 2.61–3.07 Å; Pb has 6 Br at 2.84–3.20 Å.
By those neighbours, the Cs polyhedra share corners, edges and faces with one another and form a three-dimensional network; the Sr polyhedra share edges with one another and form chains; no two Mn share an anion; no two Hg share an anion; the Pb polyhedra share edges with one another and form isolated groups. All the bonds between cations and anions together form a three-dimensional network.

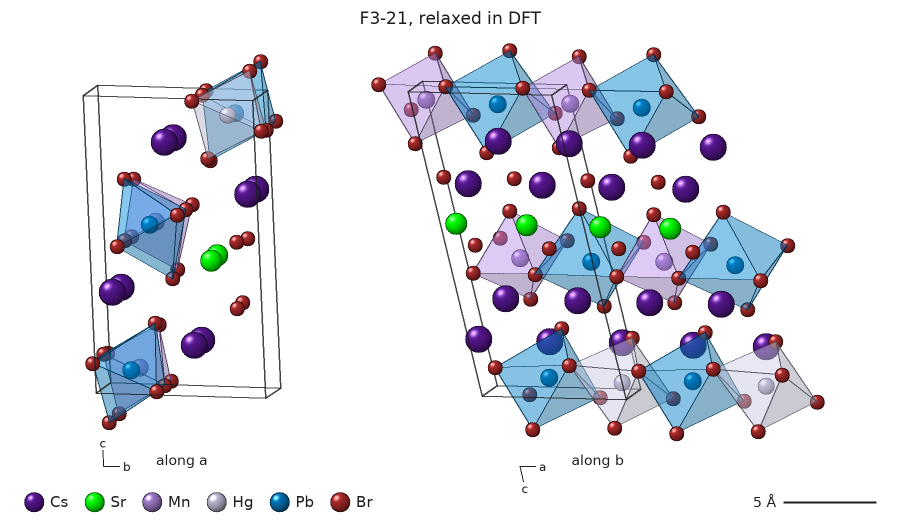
F3-21, relaxed in DFT, seen along a (left) and along b (right), with its conventional cell outlined. Polyhedra are drawn round Mn, Hg and Pb, and the bonds of Cs and Sr are left out.

Volume 35.42 Å³/atom. Energy +0.5 meV/atom above DFT's lowest, where the learned potential had +0.5 above its own lowest of these.
On the final k-mesh, 3×3×2, the largest force is 0.042 eV/Å.
The gap is 2.33 eV, and the smallest direct one 2.36 eV.
The valence top lies at k = (0.000, 0.000, 0.000) in the calculated cell's axes in the up spin, and is, by the weights at the k-mesh's own edge, 51% Br p and 46% Mn d. Its inverse masses along x, y and z are 0.08, 0.07 and 0.07 per electron mass.
The conduction bottom lies at k = (0.000, 0.000, 0.000) in the calculated cell's axes in the down spin, and is, by the weights at the k-mesh's own edge, 43% Hg s, 42% Br p and 5% Br s. Its inverse masses along x, y and z are 0.57, 0.12 and 0.08 per electron mass.
The net moment's size is 10.00 μB for the 40 atoms, with Mn 4.38 in the atoms' spheres.
The relaxation and the bands in r²SCAN+rVV10 took 24160 s on 60 CPU cores (Intel(R) Xeon(R) Processor).
The density of states per eV and atom, smeared by 0.1 eV, against the energy in eV from the valence top. An orbital's share counts only what lies in the atoms' spheres. Energies with no states are left out. Columns: total, Pb s, Pb p, Br p, Sr d, Cs p, Cs d, Hg s, Hg d, Mn d, up, down.
-7.6: 0.25 0.08 0.00 0.01 0.00 0.09 0.00 0.00 0.00 0.00 0.13 0.12
-7.4: 1.13 0.21 0.00 0.03 0.00 0.62 0.00 0.00 0.00 0.00 0.56 0.56
-7.2: 2.71 0.09 0.00 0.03 0.00 2.14 0.00 0.00 0.00 0.00 1.36 1.35
-7.0: 2.42 0.05 0.00 0.02 0.00 2.00 0.00 0.00 0.00 0.00 1.21 1.22
-6.8: 0.23 0.00 0.00 0.00 0.00 0.20 0.00 0.00 0.00 0.00 0.12 0.12
-6.6: 0.01 0.00 0.00 0.00 0.00 0.00 0.00 0.00 0.00 0.00 0.00 0.00
-6.4: 0.16 0.00 0.00 0.01 0.00 0.00 0.00 0.00 0.12 0.00 0.08 0.08
-6.2: 0.10 0.00 0.00 0.01 0.00 0.00 0.00 0.00 0.07 0.00 0.05 0.05
-6.0: 0.51 0.00 0.00 0.01 0.00 0.00 0.00 0.00 0.43 0.00 0.26 0.25
-5.8: 0.43 0.00 0.00 0.01 0.00 0.00 0.00 0.00 0.37 0.00 0.21 0.22
-5.6: 0.04 0.00 0.00 0.00 0.00 0.00 0.00 0.00 0.03 0.00 0.02 0.02
-4.6: 0.02 0.00 0.00 0.01 0.00 0.00 0.00 0.00 0.00 0.00 0.01 0.01
-4.4: 0.20 0.00 0.00 0.05 0.00 0.00 0.00 0.03 0.01 0.00 0.10 0.10
-4.2: 0.04 0.00 0.00 0.01 0.00 0.00 0.00 0.01 0.00 0.00 0.01 0.02
-4.0: 0.01 0.00 0.00 0.01 0.00 0.00 0.00 0.00 0.00 0.00 0.01 0.00
-3.8: 0.15 0.00 0.00 0.06 0.00 0.00 0.00 0.00 0.00 0.00 0.15 0.00
-3.6: 0.17 0.00 0.00 0.07 0.00 0.00 0.00 0.00 0.00 0.00 0.09 0.08
-3.4: 0.44 0.00 0.01 0.16 0.00 0.00 0.00 0.00 0.00 0.08 0.28 0.16
-3.2: 0.87 0.00 0.02 0.31 0.00 0.01 0.00 0.00 0.00 0.17 0.62 0.24
-3.0: 0.94 0.00 0.02 0.38 0.00 0.01 0.00 0.00 0.00 0.09 0.50 0.44
-2.8: 0.87 0.00 0.02 0.38 0.00 0.01 0.00 0.00 0.00 0.06 0.44 0.43
-2.6: 0.88 0.00 0.02 0.39 0.00 0.01 0.00 0.00 0.00 0.07 0.46 0.42
-2.4: 1.04 0.00 0.02 0.48 0.00 0.01 0.00 0.00 0.00 0.06 0.51 0.53
-2.2: 1.18 0.00 0.01 0.56 0.01 0.01 0.00 0.00 0.00 0.08 0.58 0.60
-2.0: 1.51 0.00 0.01 0.75 0.01 0.02 0.00 0.00 0.00 0.10 0.74 0.77
-1.8: 1.62 0.00 0.01 0.85 0.01 0.02 0.00 0.00 0.00 0.07 0.81 0.82
-1.6: 1.75 0.00 0.01 0.96 0.01 0.02 0.01 0.00 0.00 0.04 0.84 0.90
-1.4: 2.22 0.00 0.00 1.25 0.00 0.04 0.01 0.00 0.01 0.04 1.11 1.11
-1.2: 2.08 0.00 0.00 1.20 0.00 0.03 0.01 0.00 0.01 0.04 1.06 1.02
-1.0: 1.40 0.00 0.00 0.82 0.00 0.02 0.00 0.00 0.01 0.04 0.72 0.68
-0.8: 0.68 0.02 0.00 0.39 0.00 0.01 0.00 0.00 0.02 0.02 0.35 0.33
-0.6: 0.41 0.04 0.00 0.22 0.00 0.00 0.00 0.00 0.01 0.01 0.22 0.19
-0.4: 0.37 0.04 0.00 0.18 0.00 0.00 0.00 0.00 0.00 0.05 0.25 0.12
-0.2: 0.27 0.01 0.00 0.12 0.00 0.00 0.00 0.00 0.00 0.08 0.25 0.02
0.0: 0.12 0.00 0.00 0.05 0.00 0.00 0.00 0.00 0.00 0.04 0.12 0.00
0.2: 0.01 0.00 0.00 0.00 0.00 0.00 0.00 0.00 0.00 0.00 0.01 0.00
2.2: 0.03 0.00 0.00 0.01 0.00 0.00 0.00 0.01 0.00 0.00 0.01 0.02
2.4: 0.18 0.00 0.00 0.05 0.00 0.00 0.00 0.05 0.00 0.00 0.09 0.09
2.6: 0.04 0.00 0.00 0.01 0.00 0.00 0.00 0.01 0.00 0.00 0.02 0.01
3.2: 0.09 0.00 0.02 0.01 0.00 0.00 0.00 0.00 0.00 0.01 0.04 0.06
3.4: 0.38 0.00 0.05 0.02 0.00 0.00 0.00 0.00 0.00 0.17 0.05 0.34
3.6: 0.63 0.00 0.06 0.04 0.00 0.00 0.00 0.00 0.00 0.34 0.11 0.53
3.8: 0.22 0.00 0.04 0.02 0.00 0.00 0.00 0.00 0.00 0.07 0.09 0.13
4.0: 0.33 0.00 0.05 0.03 0.00 0.00 0.00 0.00 0.00 0.12 0.09 0.24
4.2: 0.69 0.00 0.13 0.08 0.00 0.00 0.00 0.00 0.00 0.17 0.26 0.43
4.4: 0.59 0.00 0.15 0.08 0.00 0.00 0.01 0.00 0.00 0.06 0.24 0.35
4.6: 0.40 0.00 0.10 0.05 0.01 0.00 0.01 0.00 0.00 0.01 0.20 0.20
4.8: 0.35 0.00 0.07 0.04 0.01 0.00 0.01 0.00 0.00 0.00 0.22 0.14
5.0: 0.23 0.00 0.02 0.02 0.03 0.00 0.01 0.00 0.00 0.00 0.16 0.08
5.2: 0.22 0.00 0.00 0.01 0.04 0.00 0.01 0.00 0.00 0.00 0.10 0.12
5.4: 0.41 0.00 0.01 0.02 0.09 0.00 0.02 0.00 0.00 0.00 0.18 0.22
5.6: 0.38 0.00 0.00 0.02 0.06 0.00 0.03 0.00 0.00 0.00 0.19 0.19
5.8: 0.49 0.00 0.00 0.02 0.07 0.00 0.04 0.00 0.00 0.00 0.24 0.25
6.0: 0.68 0.00 0.00 0.03 0.08 0.01 0.07 0.00 0.00 0.00 0.35 0.33
6.2: 0.84 0.00 0.01 0.04 0.08 0.01 0.09 0.00 0.00 0.00 0.42 0.42
6.4: 0.93 0.00 0.01 0.04 0.05 0.01 0.11 0.00 0.00 0.00 0.47 0.46
6.6: 0.94 0.00 0.01 0.05 0.05 0.01 0.12 0.00 0.00 0.00 0.47 0.47
6.8: 0.99 0.00 0.01 0.05 0.05 0.01 0.14 0.00 0.00 0.00 0.49 0.50

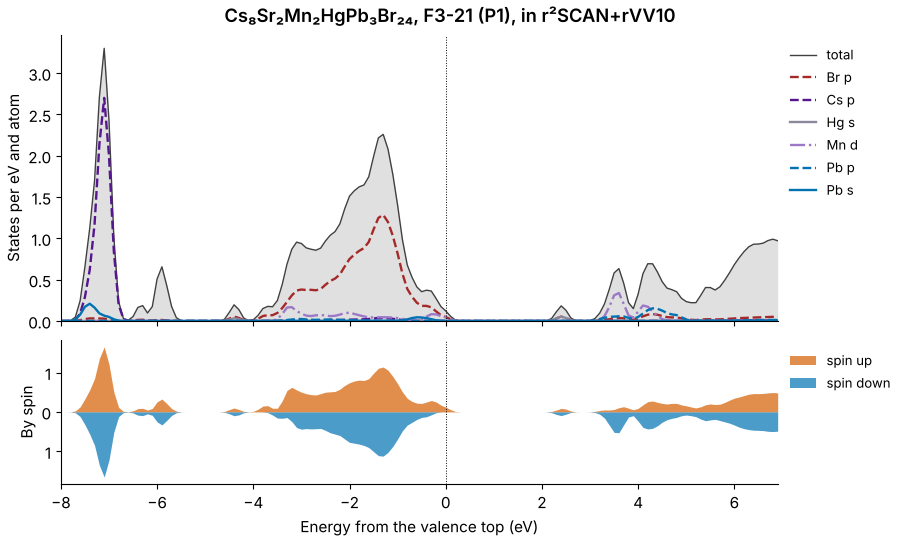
Density of states of F3-21, smeared by 0.1 eV. The gap on the k-mesh is 2.33 eV. The valence top has most weight on Br p, and the conduction bottom on Hg s. No bands along a path were calculated for this cell of 40 atoms.

S1108, an ordered state of polymorph F2, has 40 atoms in the cell that was calculated.
Relaxed:
Imm2; a 11.407, b 11.531, c 22.848, α 90.0, β 90.0, γ 90.0
Cs 8e 0.745 0.751 0.494
Cs 8e 0.264 0.756 0.256
Sr 2b 0.000 0.500 0.120
Sr 2a 0.000 0.000 0.120
Mn 2b 0.500 0.000 0.374
Mn 2a 0.500 0.500 0.376
Hg 2b 0.500 0.000 0.130
Pb 2b 0.000 0.500 0.378
Pb 2a 0.000 0.000 0.376
Pb 2a 0.500 0.500 0.132
Br 2b 0.500 0.000 0.487
Br 2b 0.000 0.500 0.249
Br 4d 0.000 0.750 0.373
Br 4c 0.251 0.500 0.115
Br 4d 0.500 0.242 0.134
Br 4c 0.735 0.000 0.375
Br 2a 0.000 0.000 0.248
Br 2a 0.500 0.500 0.004
Br 4d 0.500 0.750 0.375
Br 4c 0.260 0.000 0.133
Br 2b 0.500 0.000 0.007
Br 2b 0.500 0.000 0.260
Br 4d 0.000 0.751 0.111
Br 4c 0.265 0.500 0.376
Br 2a 0.500 0.500 0.263
Br 2a 0.500 0.500 0.489
Cs has 12 Br at 3.83–4.48 Å; Sr has 6 Br at 2.87–3.03 Å; Mn has 6 Br at 2.59–2.89 Å; Hg has 6 Br at 2.73–2.98 Å; Pb has 6 Br at 2.86–3.02 Å.
By those neighbours, the Cs polyhedra share corners and faces with one another and form a three-dimensional network; the Sr polyhedra share corners with one another and form chains; the Mn polyhedra share corners with one another and form chains; no two Hg share an anion; the Pb polyhedra share corners with one another and form chains. All the bonds between cations and anions together form a three-dimensional network.
Volume 37.57 Å³/atom. Energy +24.9 meV/atom above DFT's lowest, where the learned potential had +29.1 above its own lowest of these.
On the final k-mesh, 3×3×2, the largest force is 0.023 eV/Å.
The gap is 1.53 eV, and the smallest direct one 1.75 eV.
The valence top lies at k = (0.000, 0.000, 0.500) in the calculated cell's axes in the up spin, and is, by the weights at the k-mesh's own edge, 54% Br p, 26% Mn d and 17% Pb s. Its inverse masses along x, y and z are 3.57, 2.91 and -0.30 per electron mass.
The conduction bottom lies at k = (0.000, 0.333, 0.000) in the calculated cell's axes in the down spin, and is, by the weights at the k-mesh's own edge, 40% Hg s, 30% Br p, 10% Pb p, 6% Br s and 4% Br d. Its inverse masses along x, y and z are 1.46, 2.94 and 0.13 per electron mass.
The net moment's size is 10.00 μB for the 40 atoms, with Mn 4.37 in the atoms' spheres.
The relaxation and the bands in r²SCAN+rVV10 took 130.07 CPU core-hours.

S1112, an ordered state of polymorph F2, has 40 atoms in the cell that was calculated.
Relaxed:
Cm; a 25.564, b 11.382, c 11.641, α 90.0, β 117.1, γ 90.0
Cs 4b 0.588 0.244 0.344
Cs 4b 0.588 0.245 0.832
Cs 4b 0.846 0.260 0.600
Cs 4b 0.847 0.262 0.094
Sr 2a 0.725 0.500 0.225
Sr 2a 0.968 0.000 0.968
Mn 2a 0.968 0.500 0.494
Mn 2a 0.965 0.500 0.987
Hg 2a 0.723 0.500 0.723
Pb 2a 0.712 0.000 0.712
Pb 2a 0.712 0.000 0.211
Pb 2a 0.970 0.000 0.470
Br 2a 0.596 0.500 0.095
Br 4b 0.966 0.734 0.963
Br 2a 0.969 0.000 0.219
Br 2a 0.600 0.500 0.599
Br 4b 0.969 0.735 0.468
Br 2a 0.968 0.000 0.718
Br 2a 0.856 0.500 0.347
Br 4b 0.730 0.249 0.231
Br 2a 0.726 0.500 0.484
Br 2a 0.850 0.500 0.848
Br 4b 0.721 0.259 0.720
Br 2a 0.725 0.500 0.967
Br 2a 0.580 0.000 0.576
Br 2a 0.966 0.500 0.714
Br 2a 0.580 0.000 0.071
Br 2a 0.968 0.500 0.211
Br 2a 0.840 0.000 0.839
Br 2a 0.706 0.000 0.955
Br 2a 0.842 0.000 0.342
Br 2a 0.705 0.000 0.455
Cs has 12 Br at 3.85–4.40 Å; Sr has 6 Br at 2.86–3.03 Å; Mn has 5 Br at 2.57–2.69 Å; Hg has 6 Br at 2.74–2.89 Å; Pb has 6 Br at 2.87–3.02 Å.
By those neighbours, the Cs polyhedra share corners and faces with one another and form a three-dimensional network; the Sr polyhedra share corners with one another and form isolated groups; no two Mn share an anion; no two Hg share an anion; the Pb polyhedra share corners with one another and form chains. All the bonds between cations and anions together form a three-dimensional network.
Volume 37.70 Å³/atom. Energy +24.2 meV/atom above DFT's lowest, where the learned potential had +29.2 above its own lowest of these.
On the final k-mesh, 3×3×2, the largest force is 0.016 eV/Å.
The gap is 1.50 eV, and the smallest direct one 1.68 eV.
The valence top lies at k = (0.000, 0.000, 0.500) in the calculated cell's axes in the up spin, and is, by the weights at the k-mesh's own edge, 54% Br p, 22% Mn d and 18% Pb s. Its inverse masses along x, y and z are 2.04, 1.18 and 1.72 per electron mass.
The conduction bottom lies at k = (0.333, 0.000, 0.500) in the calculated cell's axes in the down spin, and is, by the weights at the k-mesh's own edge, 39% Hg s, 30% Br p, 12% Pb p, 6% Br s and 4% Br d. Its inverse masses along x, y and z are -0.03, 3.32 and 0.92 per electron mass.
The net moment's size is 10.00 μB for the 40 atoms, with Mn 4.35 in the atoms' spheres.
The relaxation and the bands in r²SCAN+rVV10 took 128.92 CPU core-hours.

S228, an ordered state, has 40 atoms in the cell that was calculated.
Relaxed:
P1; a 9.285, b 10.497, c 17.103, α 81.9, β 74.5, γ 64.1
Cs 0.295 0.930 0.169
Cs 0.160 0.085 0.826
Cs 0.988 0.427 0.317
Cs 0.476 0.599 0.681
Cs 0.834 0.927 0.170
Cs 0.668 0.091 0.825
Cs 0.497 0.425 0.321
Cs 0.984 0.597 0.683
Sr 0.473 0.851 0.437
Sr 0.976 0.838 0.443
Mn 0.926 0.368 0.046
Mn 0.112 0.641 0.940
Hg 0.536 0.668 0.949
Pb 0.994 0.184 0.562
Pb 0.460 0.256 0.050
Pb 0.495 0.184 0.561
Br 0.616 0.715 0.279
Br 0.854 0.318 0.717
Br 0.892 0.248 0.190
Br 0.571 0.791 0.811
Br 0.693 0.355 0.497
Br 0.770 0.673 0.510
Br 0.046 0.536 0.090
Br 0.814 0.212 0.988
Br 0.635 0.947 0.022
Br 0.424 0.473 0.893
Br 0.141 0.043 0.390
Br 0.326 0.977 0.610
Br 0.126 0.699 0.285
Br 0.356 0.309 0.717
Br 0.407 0.197 0.221
Br 0.070 0.794 0.808
Br 0.190 0.355 0.495
Br 0.281 0.672 0.509
Br 0.182 0.823 0.999
Br 0.232 0.181 0.994
Br 0.581 0.560 0.088
Br 0.942 0.515 0.905
Br 0.661 0.042 0.389
Br 0.819 0.976 0.613
Cs has 8 or 9 Br at 3.46–4.10 Å; Sr has 6 Br at 2.93–3.13 Å; Mn has 5 or 6 Br at 2.60–2.89 Å; Hg has 4 Br at 2.54–3.02 Å; Pb has 5 or 6 Br at 2.86–3.25 Å.
By those neighbours, the Cs polyhedra share corners, edges and faces with one another and form a three-dimensional network; the Sr polyhedra share edges with one another and form chains; the Mn polyhedra share edges with one another and form isolated groups; no two Hg share an anion; the Pb polyhedra share edges with one another and form isolated groups and chains. All the bonds between cations and anions together form a three-dimensional network.
Volume 36.12 Å³/atom. Energy +11.1 meV/atom above DFT's lowest, where the learned potential had +9.2 above its own lowest of these.
On the final k-mesh, 3×3×2, the largest force is 0.037 eV/Å.
The gap is 2.00 eV, and the smallest direct one 2.06 eV.
The valence top lies at k = (0.000, 0.000, 0.500) in the calculated cell's axes in the up spin, and is, by the weights at the k-mesh's own edge, 51% Br p and 47% Mn d. Its inverse masses along x, y and z are 0.09, 0.07 and 0.01 per electron mass.
The conduction bottom lies at k = (0.000, 0.000, 0.500) in the calculated cell's axes in the down spin, and is, by the weights at the k-mesh's own edge, 41% Br p, 37% Hg s, 6% Br s, 6% Mn d and 4% Hg d. Its inverse masses along x, y and z are 0.67, 0.23 and 0.14 per electron mass.
The net moment's size is 10.00 μB for the 40 atoms, with Mn 4.36 and Br 0.00 to 0.05 in the atoms' spheres.
The relaxation and the bands in r²SCAN+rVV10 took 127.15 CPU core-hours.

S242, an ordered state, has 40 atoms in the cell that was calculated.
Relaxed:
P1; a 11.183, b 11.420, c 11.427, α 89.4, β 89.7, γ 89.9
Cs 0.886 0.869 0.395
Cs 0.884 0.863 0.860
Cs 0.380 0.411 0.392
Cs 0.377 0.421 0.871
Cs 0.883 0.401 0.857
Cs 0.887 0.410 0.405
Cs 0.375 0.850 0.858
Cs 0.380 0.865 0.384
Sr 0.633 0.128 0.135
Sr 0.134 0.129 0.135
Mn 0.134 0.635 0.630
Mn 0.633 0.635 0.628
Hg 0.129 0.630 0.133
Pb 0.628 0.135 0.636
Pb 0.634 0.630 0.129
Pb 0.137 0.135 0.636
Br 0.883 0.135 0.569
Br 0.703 0.876 0.133
Br 0.706 0.135 0.884
Br 0.884 0.167 0.213
Br 0.627 0.868 0.627
Br 0.557 0.135 0.388
Br 0.383 0.634 0.624
Br 0.180 0.394 0.130
Br 0.127 0.634 0.861
Br 0.370 0.674 0.128
Br 0.133 0.401 0.631
Br 0.130 0.636 0.397
Br 0.892 0.571 0.126
Br 0.631 0.403 0.632
Br 0.635 0.635 0.394
Br 0.879 0.638 0.629
Br 0.567 0.381 0.125
Br 0.632 0.635 0.864
Br 0.383 0.051 0.091
Br 0.135 0.869 0.627
Br 0.206 0.136 0.386
Br 0.382 0.140 0.734
Br 0.076 0.864 0.129
Br 0.061 0.134 0.885
Cs has 8 to 10 Br at 3.53–4.24 Å; Sr has 6 Br at 2.97–3.10 Å; Mn has 6 Br at 2.64–2.85 Å; Hg has 6 Br at 2.73–3.11 Å; Pb has 6 Br at 2.91–3.06 Å.
By those neighbours, the Cs polyhedra share corners, edges and faces with one another and form a three-dimensional network; the Sr polyhedra share corners with one another and form chains; the Mn polyhedra share corners with one another and form chains; no two Hg share an anion; the Pb polyhedra share corners with one another and form isolated groups and chains. All the bonds between cations and anions together form a three-dimensional network.
Volume 36.48 Å³/atom. Energy +7.7 meV/atom above DFT's lowest, where the learned potential had +9.8 above its own lowest of these.
On the final k-mesh, 2×2×2, the largest force is 0.037 eV/Å.
The gap is 1.33 eV, and the smallest direct one 1.67 eV.
The valence top lies at k = (0.000, 0.500, 0.000) in the calculated cell's axes in the up spin, and is, by the weights at the k-mesh's own edge, 54% Br p, 32% Mn d and 13% Pb s. Its inverse masses along x, y and z are 2.03, 0.30 and 3.55 per electron mass.
The conduction bottom lies at k = (0.500, 0.000, 0.000) in the calculated cell's axes in the down spin, and is, by the weights at the k-mesh's own edge, 39% Hg s, 32% Br p, 8% Pb p, 6% Br s and 6% Mn d. Its inverse masses along x, y and z are 3.09, 0.72 and 1.32 per electron mass.
The net moment's size is 10.00 μB for the 40 atoms, with Mn 4.37 in the atoms' spheres.
The relaxation and the bands in r²SCAN+rVV10 took 329.53 CPU core-hours.

S295, an ordered state, has 40 atoms in the cell that was calculated.
Relaxed:
P1; a 9.218, b 10.565, c 17.099, α 84.2, β 74.5, γ 64.7
Cs 0.009 0.079 0.174
Cs 0.682 0.580 0.316
Cs 0.844 0.394 0.682
Cs 0.536 0.899 0.825
Cs 0.510 0.076 0.163
Cs 0.189 0.577 0.315
Cs 0.352 0.392 0.680
Cs 0.013 0.896 0.820
Sr 0.084 0.162 0.438
Sr 0.950 0.813 0.556
Mn 0.462 0.364 0.939
Mn 0.084 0.144 0.949
Hg 0.583 0.625 0.048
Pb 0.449 0.820 0.556
Pb 0.025 0.660 0.053
Pb 0.587 0.152 0.435
Br 0.866 0.462 0.100
Br 0.877 0.801 0.213
Br 0.713 0.325 0.502
Br 0.199 0.876 0.982
Br 0.300 0.177 0.999
Br 0.066 0.020 0.606
Br 0.440 0.686 0.709
Br 0.095 0.300 0.280
Br 0.448 0.961 0.380
Br 0.622 0.537 0.904
Br 0.811 0.644 0.490
Br 0.630 0.209 0.814
Br 0.359 0.452 0.090
Br 0.400 0.769 0.180
Br 0.226 0.327 0.505
Br 0.728 0.829 0.991
Br 0.790 0.186 0.007
Br 0.583 0.014 0.611
Br 0.942 0.669 0.713
Br 0.593 0.292 0.283
Br 0.971 0.954 0.388
Br 0.206 0.523 0.887
Br 0.320 0.647 0.492
Br 0.145 0.177 0.800
Cs has 9 Br at 3.51–4.11 Å; Sr has 6 Br at 2.94–3.11 Å; Mn has 4 or 5 Br at 2.48–2.91 Å; Hg has 4 Br at 2.59–2.95 Å; Pb has 6 Br at 2.84–3.29 Å.
By those neighbours, the Cs polyhedra share corners, edges and faces with one another and form a three-dimensional network; the Sr polyhedra share edges with one another and form isolated groups; the Mn polyhedra share corners with one another and form isolated groups; no two Hg share an anion; the Pb polyhedra share edges with one another and form isolated groups. All the bonds between cations and anions together form a three-dimensional network.
Volume 36.27 Å³/atom. Energy +11.9 meV/atom above DFT's lowest, where the learned potential had +11.8 above its own lowest of these.
On the final k-mesh, 3×3×2, the largest force is 0.026 eV/Å.
The gap is 2.43 eV, and the smallest direct one 2.49 eV.
The valence top lies at k = (0.000, 0.000, 0.000) in the calculated cell's axes in the up spin, and is, by the weights at the k-mesh's own edge, 51% Br p and 44% Mn d. Its inverse masses along x, y and z are -0.01, 0.07 and 0.07 per electron mass.
The conduction bottom lies at k = (0.000, 0.000, 0.500) in the calculated cell's axes in the down spin, and is, by the weights at the k-mesh's own edge, 42% Br p, 40% Hg s, 6% Br s and 5% Mn d. Its inverse masses along x, y and z are 0.42, 0.19 and 0.14 per electron mass.
The net moment's size is 10.00 μB for the 40 atoms, with Mn 4.31 to 4.37 in the atoms' spheres.
The relaxation and the bands in r²SCAN+rVV10 took 8302 s on 60 CPU cores (Intel(R) Xeon(R) Processor).

S369, an ordered state, has 40 atoms in the cell that was calculated.
Relaxed:
Pm; a 13.534, b 7.943, c 14.484, α 90.0, β 107.1, γ 90.0
Cs 1b 0.810 0.500 0.347
Cs 1b 0.188 0.500 0.637
Cs 1a 0.869 0.000 0.085
Cs 1a 0.100 0.000 0.866
Cs 1a 0.292 0.000 0.381
Cs 1a 0.710 0.000 0.654
Cs 1b 0.367 0.500 0.093
Cs 1b 0.628 0.500 0.903
Sr 1a 0.402 0.000 0.740
Sr 1b 0.516 0.500 0.498
Mn 1b 0.897 0.500 0.747
Mn 1b 0.997 0.500 0.990
Hg 1a 0.606 0.000 0.273
Pb 1b 0.100 0.500 0.250
Pb 1a 0.495 0.000 0.013
Pb 1a 0.979 0.000 0.501
Br 2c 0.925 0.734 0.626
Br 1a 0.813 0.000 0.310
Br 2c 0.072 0.745 0.399
Br 2c 0.625 0.265 0.125
Br 1b 0.882 0.500 0.114
Br 1a 0.177 0.000 0.649
Br 2c 0.359 0.740 0.876
Br 1b 0.097 0.500 0.856
Br 2c 0.416 0.251 0.595
Br 1b 0.328 0.500 0.326
Br 2c 0.624 0.238 0.420
Br 2c 0.120 0.743 0.097
Br 1a 0.403 0.000 0.185
Br 1b 0.695 0.500 0.678
Br 2c 0.873 0.265 0.878
Br 1a 0.622 0.000 0.873
Cs has 7 to 11 Br at 3.55–4.30 Å; Sr has 6 Br at 2.94–3.03 Å; Mn has 6 Br at 2.62–2.75 Å; Hg has 6 Br at 2.67–3.07 Å; Pb has 6 Br at 2.90–3.08 Å.
By those neighbours, the Cs polyhedra share corners, edges and faces with one another and form a three-dimensional network; the Sr polyhedra share corners with one another and form chains; the Mn polyhedra share faces with one another and form isolated groups; no two Hg share an anion; the Pb polyhedra share corners with one another and form isolated groups and chains. All the bonds between cations and anions together form a three-dimensional network.
Volume 37.21 Å³/atom. Energy +12.2 meV/atom above DFT's lowest, where the learned potential had +13.9 above its own lowest of these.
On the final k-mesh, 3×2×2, the largest force is 0.032 eV/Å.
The gap is 2.23 eV, and the smallest direct one 2.25 eV.
The valence top lies at k = (0.333, 0.000, 0.500) in the calculated cell's axes in the up spin, and is, by the weights at the k-mesh's own edge, 50% Br p, 42% Mn d and 6% Pb s. Its inverse masses along x, y and z are 0.04, 0.37 and 0.22 per electron mass.
The conduction bottom lies at k = (0.000, 0.000, 0.000) in the calculated cell's axes in the up spin, and is, by the weights at the k-mesh's own edge, 44% Hg s, 42% Br p and 6% Br s. Its inverse masses along x, y and z are 0.15, 0.82 and 0.22 per electron mass.
The net moment's size is 10.00 μB for the 40 atoms, with Mn 4.36 and Br 0.00 to 0.06 in the atoms' spheres.
The relaxation and the bands in r²SCAN+rVV10 took 8530 s on 60 CPU cores (AMD EPYC).

S381, an ordered state, has 40 atoms in the cell that was calculated.
Relaxed:
P1; a 7.891, b 13.978, c 15.433, α 64.9, β 76.6, γ 89.7
Cs 0.136 0.951 0.777
Cs 0.292 0.763 0.516
Cs 0.356 0.496 0.309
Cs 0.499 0.014 0.045
Cs 0.596 0.417 0.829
Cs 0.757 0.182 0.551
Cs 0.895 0.050 0.280
Cs 0.971 0.454 0.066
Sr 0.184 0.328 0.668
Sr 0.815 0.613 0.434
Mn 0.331 0.118 0.422
Mn 0.433 0.253 0.175
Hg 0.055 0.209 0.930
Pb 0.721 0.818 0.665
Pb 0.924 0.763 0.159
Pb 0.527 0.702 0.938
Br 0.886 0.690 0.827
Br 0.087 0.421 0.819
Br 0.048 0.981 0.533
Br 0.539 0.979 0.514
Br 0.149 0.723 0.001
Br 0.396 0.679 0.771
Br 0.156 0.748 0.297
Br 0.659 0.806 0.313
Br 0.376 0.042 0.285
Br 0.480 0.465 0.072
Br 0.296 0.202 0.550
Br 0.600 0.749 0.094
Br 0.384 0.189 0.808
Br 0.608 0.934 0.794
Br 0.449 0.511 0.536
Br 0.966 0.414 0.527
Br 0.726 0.233 0.059
Br 0.870 0.170 0.807
Br 0.613 0.261 0.301
Br 0.143 0.261 0.309
Br 0.844 0.532 0.275
Br 0.016 0.002 0.049
Br 0.846 0.650 0.604
Br 0.243 0.242 0.059
Cs has 7 to 10 Br at 3.47–4.45 Å (uncounted ones from 4.17); Sr has 6 Br at 2.93–3.08 Å; Mn has 6 Br at 2.65–2.74 Å; Hg has 6 Br at 2.67–2.99 Å; Pb has 6 Br at 2.91–3.13 Å.
By those neighbours, the Cs polyhedra share corners, edges and faces with one another and form a three-dimensional network; the Sr polyhedra share corners with one another and form chains; the Mn polyhedra share faces with one another and form isolated groups; no two Hg share an anion; the Pb polyhedra share corners and faces with one another and form chains. All the bonds between cations and anions together form a three-dimensional network.
Volume 37.29 Å³/atom. Energy +12.0 meV/atom above DFT's lowest, where the learned potential had +14.1 above its own lowest of these.
On the final k-mesh, 3×2×2, the largest force is 0.024 eV/Å.
The gap is 1.97 eV, and direct to within 0.005 eV.
The valence top lies at k = (0.000, 0.000, 0.000) in the calculated cell's axes in the up spin, and is, by the weights at the k-mesh's own edge, 52% Br p and 44% Mn d. Its inverse masses along x, y and z are 1.29, 0.13 and 0.09 per electron mass.
The conduction bottom lies at k = (0.000, 0.500, 0.000) in the calculated cell's axes in the up spin, and is, by the weights at the k-mesh's own edge, 42% Br p, 39% Hg s, 6% Br s, 4% Pb p and 3% Br d. Its inverse masses along x, y and z are 1.23, 0.07 and 0.18 per electron mass.
The net moment's size is 10.00 μB for the 40 atoms, with Mn 4.35 to 4.36 and Br 0.00 to 0.06 in the atoms' spheres.
The relaxation and the bands in r²SCAN+rVV10 took 117.48 CPU core-hours.

S446, an ordered state, has 40 atoms in the cell that was calculated.
Relaxed:
P1; a 11.369, b 11.405, c 13.808, α 113.5, β 113.9, γ 90.4
Cs 0.862 0.830 0.978
Cs 0.120 0.150 0.510
Cs 0.870 0.372 0.995
Cs 0.126 0.656 0.520
Cs 0.351 0.375 0.007
Cs 0.662 0.645 0.507
Cs 0.342 0.849 0.994
Cs 0.659 0.127 0.496
Sr 0.502 0.001 0.753
Sr 0.756 0.254 0.251
Mn 0.749 0.754 0.248
Mn 0.997 0.498 0.748
Hg 0.996 0.000 0.743
Pb 0.250 0.248 0.249
Pb 0.246 0.750 0.251
Pb 0.499 0.497 0.752
Br 0.976 0.707 0.236
Br 0.321 0.521 0.294
Br 0.505 0.280 0.814
Br 0.741 0.997 0.709
Br 0.491 0.720 0.693
Br 0.181 0.978 0.209
Br 0.027 0.331 0.294
Br 0.253 0.997 0.782
Br 0.615 0.664 0.016
Br 0.343 0.928 0.499
Br 0.119 0.597 0.983
Br 0.896 0.871 0.497
Br 0.482 0.187 0.205
Br 0.795 0.996 0.269
Br 0.992 0.740 0.758
Br 0.228 0.509 0.737
Br 0.009 0.257 0.739
Br 0.709 0.512 0.235
Br 0.525 0.791 0.269
Br 0.765 0.483 0.757
Br 0.082 0.130 0.984
Br 0.868 0.395 0.514
Br 0.692 0.094 0.002
Br 0.399 0.309 0.501
Cs has 8 to 10 Br at 3.52–4.31 Å (uncounted ones from 4.35); Sr has 6 Br at 2.94–3.07 Å; Mn has 6 Br at 2.66–2.83 Å; Hg has 6 Br at 2.74–3.05 Å; Pb has 6 Br at 2.90–3.09 Å.
By those neighbours, the Cs polyhedra share corners, edges and faces with one another and form a three-dimensional network; the Sr polyhedra share corners with one another and form isolated groups; no two Mn share an anion; no two Hg share an anion; the Pb polyhedra share corners with one another and form chains. All the bonds between cations and anions together form a three-dimensional network.
Volume 36.75 Å³/atom. Energy +12.7 meV/atom above DFT's lowest, where the learned potential had +15.2 above its own lowest of these.
On the final k-mesh, 3×3×2, the largest force is 0.020 eV/Å.
The gap is 1.57 eV, and the smallest direct one 1.82 eV.
The valence top lies at k = (0.000, 0.000, 0.000) in the calculated cell's axes in the up spin, and is, by the weights at the k-mesh's own edge, 54% Br p, 34% Mn d and 10% Pb s. Its inverse masses along x, y and z are 3.07, 0.49 and 1.04 per electron mass.
The conduction bottom lies at k = (0.000, 0.000, 0.000) in the calculated cell's axes in the down spin, and is, by the weights at the k-mesh's own edge, 40% Hg s, 31% Br p, 10% Mn d, 6% Br s and 4% Pb p. Its inverse masses along x, y and z are 1.41, 1.00 and 0.81 per electron mass.
The net moment's size is 10.00 μB for the 40 atoms, with Mn 4.35 to 4.37 in the atoms' spheres.
The relaxation and the bands in r²SCAN+rVV10 took 10276 s on 60 CPU cores (Intel(R) Xeon(R) Processor).

S467, an ordered state of polymorph F2, has 40 atoms in the cell that was calculated.
Relaxed:
R3; a 8.113, b 8.113, c 77.738, α 90.0, β 90.0, γ 120.0
Cs 3a 0.333 0.667 0.232
Cs 3a 0.667 0.333 0.273
Cs 3a 0.667 0.333 0.143
Cs 3a 0.667 0.333 0.021
Cs 3a 0.000 0.000 0.060
Cs 3a 0.333 0.667 0.101
Cs 3a 0.000 0.000 0.315
Cs 3a 0.000 0.000 0.190
Sr 3a 0.333 0.667 0.165
Sr 3a 0.000 0.000 0.120
Mn 3a 0.667 0.333 0.081
Mn 3a 0.333 0.667 0.294
Hg 3a 0.333 0.667 0.043
Pb 3a 0.000 0.000 0.001
Pb 3a 0.667 0.333 0.210
Pb 3a 0.000 0.000 0.255
Br 9b 0.358 0.222 0.100
Br 9b 0.548 0.534 0.061
Br 9b 0.113 0.333 0.143
Br 9b 0.213 0.345 0.022
Br 9b 0.443 0.979 0.313
Br 9b 0.889 0.214 0.231
Br 9b 0.133 0.771 0.274
Br 9b 0.558 0.002 0.187
Cs has 6 to 12 Br at 3.60–4.41 Å (uncounted ones from 4.35); Sr has 6 Br at 2.95–2.99 Å; Mn has 6 Br at 2.66–2.71 Å; Hg has 6 Br at 2.82–2.84 Å; Pb has 6 Br at 2.94–3.00 Å.
By those neighbours, the Cs polyhedra share corners, edges and faces with one another and form a three-dimensional network; the Sr polyhedra share corners with one another and form sheets; no two Mn share an anion; no two Hg share an anion; the Pb polyhedra share corners with one another and form isolated groups and sheets. All the bonds between cations and anions together form a three-dimensional network.
Volume 36.92 Å³/atom. Energy +11.3 meV/atom above DFT's lowest, where the learned potential had +15.7 above its own lowest of these.
On the final k-mesh, 4×4×1, the largest force is 0.040 eV/Å.
The gap is 1.25 eV, and the smallest direct one 1.69 eV.
The valence top lies at k = (0.500, 0.000, 0.000) in the calculated cell's axes in the up spin, and is, by the weights at the k-mesh's own edge, 51% Br p, 32% Mn d and 13% Pb s. Its inverse masses along x, y and z are 1.22, 0.58 and 0.00 per electron mass.
The conduction bottom lies at k = (0.000, 0.000, 0.000) in the calculated cell's axes in the up spin, and is, by the weights at the k-mesh's own edge, 37% Hg s, 33% Br p, 8% Pb p, 7% Br s and 4% Pb s. Its inverse masses along x, y and z are 2.63, 2.63 and -0.05 per electron mass.
The net moment's size is 10.00 μB for the 40 atoms, with Mn 4.34 in the atoms' spheres.
The relaxation and the bands in r²SCAN+rVV10 took 92.23 CPU core-hours.

S513, an ordered state, has 40 atoms in the cell that was calculated.
Relaxed:
P1; a 10.653, b 10.666, c 13.154, α 94.1, β 94.0, γ 104.0
Cs 0.151 0.150 0.241
Cs 0.895 0.909 0.489
Cs 0.409 0.395 0.489
Cs 0.149 0.144 0.735
Cs 0.643 0.649 0.735
Cs 0.399 0.393 0.984
Cs 0.893 0.899 0.984
Cs 0.650 0.651 0.241
Sr 0.156 0.656 0.244
Sr 0.025 0.525 0.615
Mn 0.407 0.907 0.497
Mn 0.643 0.143 0.731
Hg 0.888 0.388 0.976
Pb 0.523 0.023 0.110
Pb 0.775 0.275 0.365
Pb 0.278 0.777 0.864
Br 0.262 0.028 0.990
Br 0.528 0.762 0.990
Br 0.128 0.627 0.010
Br 0.977 0.823 0.238
Br 0.323 0.477 0.238
Br 0.921 0.423 0.215
Br 0.533 0.271 0.231
Br 0.772 0.034 0.231
Br 0.390 0.889 0.281
Br 0.247 0.053 0.490
Br 0.553 0.747 0.490
Br 0.191 0.692 0.478
Br 0.778 0.532 0.486
Br 0.032 0.278 0.486
Br 0.618 0.117 0.520
Br 0.493 0.300 0.736
Br 0.800 0.992 0.736
Br 0.431 0.931 0.706
Br 0.023 0.774 0.744
Br 0.274 0.523 0.743
Br 0.855 0.354 0.748
Br 0.746 0.547 0.985
Br 0.047 0.245 0.985
Br 0.657 0.158 0.944
Cs has 9 or 10 Br at 3.53–4.30 Å (uncounted ones from 4.25); Sr has 6 Br at 2.91–3.06 Å; Mn has 6 Br at 2.57–2.82 Å; Hg has 4 Br at 2.54–3.00 Å; Pb has 6 Br at 2.91–3.12 Å.
By those neighbours, the Cs polyhedra share corners, edges and faces with one another and form a three-dimensional network; the Sr polyhedra share corners with one another and form isolated groups; the Mn polyhedra share edges with one another and form isolated groups; no two Hg share an anion; the Pb polyhedra share edges with one another and form isolated groups. All the bonds between cations and anions together form a three-dimensional network.
Volume 36.02 Å³/atom. Energy +15.8 meV/atom above DFT's lowest, where the learned potential had +16.7 above its own lowest of these.
On the final k-mesh, 3×3×2, the largest force is 0.015 eV/Å.
The gap is 2.14 eV, and the smallest direct one 2.20 eV.
The valence top lies at k = (0.000, 0.000, 0.500) in the calculated cell's axes in the up spin, and is, by the weights at the k-mesh's own edge, 50% Br p and 46% Mn d. Its inverse masses along x, y and z are 0.07, 0.07 and 0.48 per electron mass.
The conduction bottom lies at k = (0.000, 0.000, 0.000) in the calculated cell's axes in the down spin, and is, by the weights at the k-mesh's own edge, 36% Hg s, 36% Br p, 7% Br s, 6% Pb p and 4% Br d. Its inverse masses along x, y and z are 1.33, 1.17 and 0.44 per electron mass.
The net moment's size is 10.00 μB for the 40 atoms, with Mn 4.37 in the atoms' spheres.
The relaxation and the bands in r²SCAN+rVV10 took 6636 s on 60 CPU cores (Intel(R) Xeon(R) Processor).

S594, an ordered state, has 40 atoms in the cell that was calculated.
Relaxed:
P1; a 11.764, b 12.636, c 12.709, α 77.4, β 62.5, γ 62.3
Cs 0.235 0.027 0.007
Cs 0.488 0.004 0.497
Cs 0.517 0.485 0.986
Cs 0.759 0.476 0.501
Cs 0.730 0.038 0.991
Cs 0.003 0.016 0.503
Cs 0.003 0.492 0.998
Cs 0.269 0.467 0.504
Sr 0.754 0.750 0.743
Sr 0.004 0.742 0.254
Mn 0.999 0.253 0.739
Mn 0.247 0.255 0.251
Hg 0.477 0.249 0.755
Pb 0.241 0.758 0.758
Pb 0.498 0.758 0.248
Pb 0.753 0.246 0.245
Br 0.408 0.477 0.714
Br 0.340 0.799 0.503
Br 0.508 0.745 0.738
Br 0.590 0.503 0.304
Br 0.653 0.688 0.996
Br 0.754 0.731 0.264
Br 0.583 0.020 0.804
Br 0.644 0.202 0.504
Br 0.775 0.250 0.742
Br 0.905 0.995 0.173
Br 0.868 0.291 0.978
Br 0.012 0.252 0.254
Br 0.913 0.487 0.697
Br 0.841 0.835 0.498
Br 0.983 0.766 0.768
Br 0.112 0.479 0.308
Br 0.168 0.670 0.003
Br 0.244 0.770 0.245
Br 0.102 0.016 0.791
Br 0.149 0.214 0.502
Br 0.235 0.248 0.750
Br 0.386 0.027 0.217
Br 0.344 0.293 0.017
Br 0.490 0.254 0.248
Cs has 8 to 10 Br at 3.56–4.33 Å (uncounted ones from 4.33); Sr has 6 Br at 2.92–3.11 Å; Mn has 6 Br at 2.59–2.86 Å; Hg has 5 Br at 2.60–3.00 Å; Pb has 6 Br at 2.91–3.18 Å.
By those neighbours, the Cs polyhedra share corners, edges and faces with one another and form a three-dimensional network; the Sr polyhedra share corners with one another and form isolated groups; the Mn polyhedra share corners with one another and form isolated groups; no two Hg share an anion; the Pb polyhedra share corners with one another and form isolated groups. All the bonds between cations and anions together form a three-dimensional network.
Volume 37.08 Å³/atom. Energy +16.5 meV/atom above DFT's lowest, where the learned potential had +18.5 above its own lowest of these.
On the final k-mesh, 3×2×2, the largest force is 0.016 eV/Å.
The gap is 1.70 eV, and the smallest direct one 1.79 eV.
The valence top lies at k = (0.000, 0.000, 0.500) in the calculated cell's axes in the up spin, and is, by the weights at the k-mesh's own edge, 52% Br p, 36% Mn d and 8% Pb s. Its inverse masses along x, y and z are 0.77, 0.25 and 1.38 per electron mass.
The conduction bottom lies at k = (0.000, 0.500, 0.500) in the calculated cell's axes in the down spin, and is, by the weights at the k-mesh's own edge, 38% Hg s, 36% Br p, 7% Pb p, 6% Br s and 4% Mn d. Its inverse masses along x, y and z are 0.53, -0.27 and -0.12 per electron mass.
The net moment's size is 10.00 μB for the 40 atoms, with Mn 4.37 in the atoms' spheres.
The relaxation and the bands in r²SCAN+rVV10 took 19808 s on 60 CPU cores (AMD EPYC).

S754, an ordered state, has 40 atoms in the cell that was calculated.
Relaxed:
Cm; a 22.721, b 11.654, c 12.619, α 90.0, β 117.0, γ 90.0
Cs 4b 0.786 0.769 0.723
Cs 4b 0.649 0.764 0.188
Cs 4b 0.526 0.774 0.721
Cs 4b 0.900 0.262 0.185
Sr 2a 0.833 0.500 0.457
Sr 2a 0.712 0.500 0.938
Mn 2a 0.712 0.000 0.952
Mn 2a 0.967 0.500 0.956
Hg 2a 0.962 0.000 0.956
Pb 2a 0.849 0.000 0.454
Pb 2a 0.591 0.000 0.454
Pb 2a 0.588 0.500 0.451
Br 2a 0.723 0.000 0.462
Br 2a 0.649 0.000 0.718
Br 4b 0.968 0.732 0.957
Br 2a 0.595 0.000 0.959
Br 2a 0.533 0.000 0.190
Br 4b 0.842 0.751 0.472
Br 2a 0.965 0.500 0.464
Br 2a 0.907 0.500 0.723
Br 4b 0.711 0.761 0.949
Br 2a 0.853 0.500 0.964
Br 2a 0.791 0.500 0.198
Br 4b 0.582 0.750 0.437
Br 2a 0.689 0.500 0.366
Br 2a 0.695 0.500 0.687
Br 2a 0.589 0.500 0.963
Br 2a 0.999 0.000 0.180
Br 2a 0.997 0.000 0.559
Br 2a 0.899 0.000 0.728
Br 2a 0.825 0.000 0.948
Br 2a 0.781 0.000 0.191
Cs has 10 or 11 Br at 3.66–4.38 Å (uncounted ones from 4.40); Sr has 6 Br at 2.93–3.05 Å; Mn has 6 Br at 2.60–2.90 Å; Hg has 4 Br at 2.56–3.05 Å (uncounted ones from 3.13); Pb has 6 Br at 2.87–3.11 Å.
By those neighbours, the Cs polyhedra share corners, edges and faces with one another and form a three-dimensional network; the Sr polyhedra share corners with one another and form isolated groups; the Mn polyhedra share corners with one another and form isolated groups; no two Hg share an anion; the Pb polyhedra share corners with one another and form sheets. All the bonds between cations and anions together form a three-dimensional network.
Volume 37.23 Å³/atom. Energy +20.6 meV/atom above DFT's lowest, where the learned potential had +22.2 above its own lowest of these.
On the final k-mesh, 3×2×3, the largest force is 0.072 eV/Å.
The gap is 1.56 eV, and the smallest direct one 1.66 eV.
The valence top lies at k = (0.000, 0.500, 0.333) in the calculated cell's axes in the up spin, and is, by the weights at the k-mesh's own edge, 54% Br p, 28% Mn d and 15% Pb s. Its inverse masses along x, y and z are 0.53, 1.51 and 1.72 per electron mass.
The conduction bottom lies at k = (0.000, 0.500, 0.000) in the calculated cell's axes in the down spin, and is, by the weights at the k-mesh's own edge, 35% Hg s, 32% Br p, 10% Pb p, 7% Br s and 5% Mn d. Its inverse masses along x, y and z are 0.55, 0.65 and 0.67 per electron mass.
The net moment's size is 10.00 μB for the 40 atoms, with Mn 4.36 in the atoms' spheres.
The relaxation and the bands in r²SCAN+rVV10 took 7648 s on 60 CPU cores (Intel(R) Xeon(R) Processor).

S839, an ordered state, has 40 atoms in the cell that was calculated.
Relaxed:
P1; a 11.586, b 12.691, c 12.732, α 66.7, β 62.9, γ 90.0
Cs 0.571 0.090 0.361
Cs 0.681 0.595 0.133
Cs 0.810 0.077 0.882
Cs 0.930 0.595 0.603
Cs 0.068 0.090 0.360
Cs 0.186 0.595 0.134
Cs 0.308 0.076 0.883
Cs 0.466 0.595 0.604
Sr 0.126 0.829 0.747
Sr 0.253 0.343 0.494
Mn 0.761 0.354 0.479
Mn 0.878 0.833 0.246
Hg 0.382 0.840 0.243
Pb 0.999 0.331 0.002
Pb 0.511 0.341 0.978
Pb 0.635 0.856 0.730
Br 0.927 0.066 0.144
Br 0.881 0.379 0.238
Br 0.752 0.333 0.996
Br 0.098 0.579 0.805
Br 0.994 0.829 0.012
Br 0.873 0.837 0.752
Br 0.199 0.087 0.601
Br 0.112 0.282 0.775
Br 0.995 0.352 0.483
Br 0.302 0.601 0.394
Br 0.269 0.872 0.462
Br 0.111 0.836 0.246
Br 0.450 0.081 0.100
Br 0.386 0.357 0.228
Br 0.253 0.332 0.995
Br 0.573 0.598 0.853
Br 0.492 0.822 0.016
Br 0.374 0.837 0.753
Br 0.711 0.119 0.578
Br 0.642 0.342 0.715
Br 0.522 0.352 0.483
Br 0.814 0.596 0.372
Br 0.757 0.836 0.484
Br 0.643 0.836 0.246
Cs has 11 or 12 Br at 3.71–4.42 Å; Sr has 6 Br at 2.90–3.05 Å; Mn has 6 Br at 2.61–2.75 Å; Hg has 6 Br at 2.68–3.12 Å; Pb has 6 Br at 2.90–3.07 Å.
By those neighbours, the Cs polyhedra share corners and faces with one another and form a three-dimensional network; the Sr polyhedra share corners with one another and form isolated groups; the Mn polyhedra share corners with one another and form isolated groups; no two Hg share an anion; the Pb polyhedra share corners with one another and form chains. All the bonds between cations and anions together form a three-dimensional network.
Volume 37.34 Å³/atom. Energy +20.6 meV/atom above DFT's lowest, where the learned potential had +23.7 above its own lowest of these.
On the final k-mesh, 3×2×3, the largest force is 0.017 eV/Å.
The gap is 1.59 eV, and the smallest direct one 1.71 eV.
The valence top lies at k = (0.000, 0.000, 0.333) in the calculated cell's axes in the up spin, and is, by the weights at the k-mesh's own edge, 53% Br p, 27% Mn d and 17% Pb s. Its inverse masses along x, y and z are 2.04, 2.05 and 0.81 per electron mass.
The conduction bottom lies at k = (0.000, 0.000, 0.333) in the calculated cell's axes in the down spin, and is, by the weights at the k-mesh's own edge, 37% Hg s, 33% Br p, 8% Pb p, 6% Br s and 6% Mn d. Its inverse masses along x, y and z are 0.68, 0.01 and 0.18 per electron mass.
The net moment's size is 10.00 μB for the 40 atoms, with Mn 4.36 in the atoms' spheres.
The relaxation and the bands in r²SCAN+rVV10 took 21714 s on 60 CPU cores (Intel(R) Xeon(R) Processor), not counting earlier runs of it.
